# The electronic structure of Ca2Sn5I2O6, state by state

The nominal charges in Ca2Sn5I2O6 are Ca +2, Sn +2, I -1 and O -2. A search with a learned interatomic potential found its low states, of which a few were chosen to stand for the rest. The states were relaxed in DFT (VASP 6.6.1, r²SCAN+rVV10, PAW, a cutoff of 600 eV, no spin-orbit coupling and no U), keeping their symmetry. They were picked by the potential's energies, as the lowest states of the close polymorphs and of some unlike ones, with samples of the orderings, so some low states are left out. The relaxations used a coarser k-mesh than the final energies and bands. A structure is given by its space group, its conventional cell in Å and degrees, and one atom of each site, with its Wyckoff position and fractional coordinates. Wave vectors and meshes refer to the primitive cell that was calculated, which isn't always the one printed. An atom's neighbours are those within 1.2 times the distance of its nearest, with each distance scaled by the two atoms' covalent radii, and any within the sum of those radii.

F1-1, one ordering of polymorph F1, has 60 atoms in the cell that was calculated.
Its relaxation, from the learned potential's structure, with the volume in Å³/atom, the pressure in GPa, the largest force in eV/Å and the energy in meV/atom above the last step's:
21.130 +0.77 0.309 +1.13
20.803 +1.26 0.307 +1.90
21.289 -0.26 0.097 +0.30
21.185 -0.06 0.070 +0.13
21.201 -0.02 0.017 0.00
Relaxed:
P212121; a 9.606, b 10.695, c 12.382, α 90.0, β 90.0, γ 90.0
Ca 4a 0.435 0.115 0.564
Ca 4a 0.897 0.181 0.855
Sn 4a 0.723 0.052 0.113
Sn 4a 0.135 0.323 0.648
Sn 4a 0.543 0.302 0.901
Sn 4a 0.073 0.534 0.157
Sn 4a 0.252 0.122 0.872
I 4a 0.270 0.773 0.867
I 4a 0.131 0.002 0.629
O 4a 0.879 0.776 0.688
O 4a 0.660 0.776 0.535
O 4a 0.154 0.717 0.149
O 4a 0.291 0.502 0.210
O 4a 0.930 0.581 0.537
O 4a 0.549 0.961 0.671
Ca has 6 I/O at 2.25–3.45 Å; Sn has 3 or 6 I/O at 2.07–3.52 Å (uncounted ones from 3.38).
By those neighbours, the Ca polyhedra share corners with one another and form a three-dimensional network; the Sn polyhedra share corners and edges with one another and form chains. All the bonds between cations and anions together form a three-dimensional network.

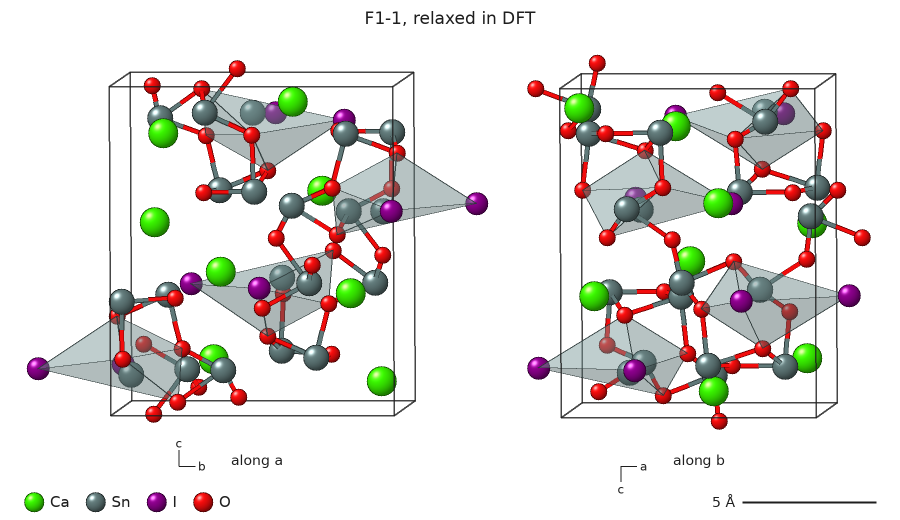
F1-1, relaxed in DFT, seen along a (left) and along b (right), with its conventional cell outlined. Polyhedra are drawn round Sn where four to nine neighbours enclose it, and the bonds of Ca are left out.

Volume 21.20 Å³/atom. Energy +9.2 meV/atom above DFT's lowest, where the learned potential had +6.8 above its own lowest of these.
On the final k-mesh, 3×2×2, the largest force is 0.044 eV/Å.
The gap is 2.01 eV, and the smallest direct one 2.09 eV.
The valence top lies at k = (0.000, 0.500, 0.000) in the calculated cell's axes, and is, by the weights at the k-mesh's own edge, 43% O p, 29% Sn s, 15% Sn p and 10% I p, 2-fold degenerate or nearly so. Its inverse masses along x, y and z, as a mean over those bands, are 0.93, 0.65 and 0.90 per electron mass.
The conduction bottom lies at k = (0.000, 0.000, 0.000) in the calculated cell's axes, and is, by the weights at the k-mesh's own edge, 55% Sn p, 9% O p, 9% Ca d, 8% Sn s and 6% O s. Its inverse masses along x, y and z are 1.60, 0.92 and 1.06 per electron mass.
The relaxation and the bands in r²SCAN+rVV10 took 15260 s on 16 CPU cores (AMD EPYC).
In our DFT code, on that code's own k-mesh, r²SCAN without rVV10 gives a gap of 2.04 eV and the hybrid with 19.4% exact exchange 3.07 eV. That share is 1/ε∞, with ε∞ = 5.16 from r²SCAN's linear response for S1, since this one's own ε∞ wasn't calculated. Adding the shift gives 3.03 eV.
The density of states per eV and atom, smeared by 0.1 eV, against the energy in eV from the valence top. An orbital's share counts only what lies in the atoms' spheres. Energies with no states are left out. Columns: total, O p, Ca d, Sn s, Sn p, I p.
-8.0: 0.41 0.12 0.00 0.11 0.01 0.00
-7.8: 0.30 0.09 0.00 0.08 0.01 0.00
-7.6: 0.41 0.11 0.00 0.11 0.00 0.00
-7.4: 0.40 0.11 0.00 0.11 0.00 0.00
-7.2: 0.44 0.13 0.00 0.11 0.01 0.00
-7.0: 0.39 0.11 0.00 0.10 0.01 0.00
-6.8: 0.28 0.08 0.00 0.07 0.00 0.00
-6.6: 0.04 0.01 0.00 0.01 0.00 0.00
-6.4: 0.30 0.09 0.00 0.06 0.01 0.00
-6.2: 0.31 0.10 0.00 0.06 0.01 0.00
-6.0: 0.03 0.01 0.00 0.01 0.00 0.00
-5.6: 0.12 0.05 0.00 0.00 0.02 0.00
-5.4: 0.62 0.28 0.00 0.00 0.08 0.01
-5.2: 0.54 0.25 0.00 0.00 0.07 0.01
-5.0: 0.24 0.10 0.00 0.01 0.03 0.01
-4.8: 0.45 0.19 0.00 0.01 0.05 0.02
-4.6: 0.46 0.20 0.00 0.01 0.05 0.02
-4.4: 0.81 0.37 0.01 0.01 0.08 0.04
-4.2: 0.83 0.39 0.01 0.01 0.07 0.04
-4.0: 0.75 0.37 0.01 0.01 0.06 0.03
-3.8: 0.72 0.38 0.01 0.01 0.05 0.03
-3.6: 0.70 0.36 0.01 0.01 0.05 0.04
-3.4: 0.86 0.42 0.01 0.01 0.05 0.07
-3.2: 0.82 0.41 0.01 0.00 0.03 0.08
-3.0: 0.98 0.52 0.01 0.00 0.03 0.09
-2.8: 1.02 0.49 0.01 0.01 0.03 0.13
-2.6: 0.91 0.35 0.01 0.01 0.03 0.18
-2.4: 0.75 0.26 0.01 0.01 0.02 0.18
-2.2: 0.58 0.16 0.00 0.01 0.02 0.16
-2.0: 0.56 0.10 0.00 0.01 0.03 0.17
-1.8: 0.54 0.10 0.00 0.02 0.03 0.16
-1.6: 0.21 0.04 0.00 0.01 0.01 0.05
-1.4: 0.39 0.08 0.00 0.04 0.03 0.07
-1.2: 0.44 0.09 0.00 0.05 0.04 0.07
-1.0: 0.50 0.11 0.00 0.06 0.05 0.08
-0.8: 0.43 0.09 0.00 0.05 0.04 0.07
-0.6: 0.22 0.05 0.00 0.03 0.02 0.03
-0.4: 0.19 0.05 0.00 0.04 0.02 0.02
-0.2: 0.26 0.07 0.00 0.05 0.02 0.02
0.0: 0.12 0.03 0.00 0.02 0.01 0.01
2.0: 0.03 0.00 0.00 0.00 0.01 0.00
2.2: 0.19 0.01 0.01 0.01 0.05 0.00
2.4: 0.36 0.02 0.01 0.01 0.09 0.01
2.6: 0.39 0.03 0.01 0.01 0.09 0.01
2.8: 0.38 0.04 0.01 0.01 0.09 0.01
3.0: 0.38 0.04 0.01 0.01 0.09 0.01
3.2: 0.39 0.03 0.02 0.01 0.09 0.01
3.4: 0.42 0.04 0.03 0.01 0.09 0.01
3.6: 0.53 0.05 0.04 0.01 0.12 0.01
3.8: 0.48 0.04 0.04 0.01 0.10 0.01
4.0: 0.48 0.04 0.06 0.01 0.09 0.01
4.2: 0.56 0.05 0.08 0.01 0.10 0.01
4.4: 0.46 0.04 0.08 0.01 0.08 0.01
4.6: 0.65 0.05 0.14 0.02 0.10 0.01
4.8: 0.69 0.05 0.19 0.02 0.09 0.01
5.0: 0.83 0.06 0.25 0.02 0.11 0.01
5.2: 0.82 0.05 0.27 0.02 0.10 0.02
5.4: 0.88 0.05 0.32 0.02 0.11 0.02
5.6: 0.81 0.05 0.32 0.01 0.10 0.02
5.8: 0.71 0.04 0.27 0.01 0.09 0.02

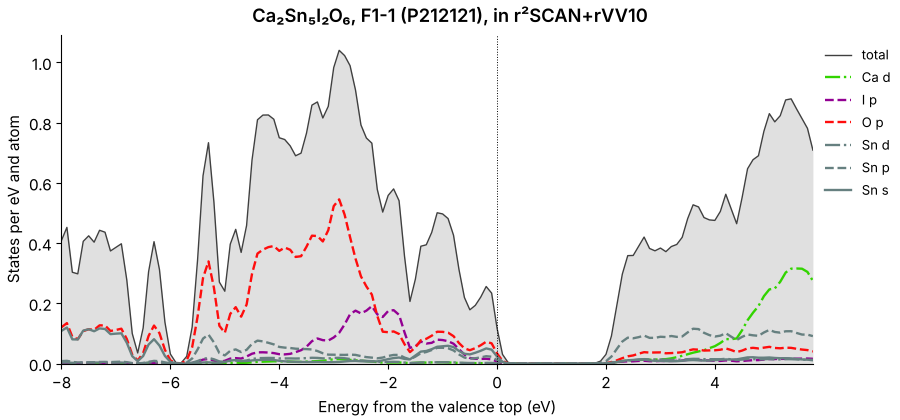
Density of states of F1-1, smeared by 0.1 eV. The gap on the k-mesh is 2.01 eV. The valence top has most weight on O p, and the conduction bottom on Sn p. No bands along a path were calculated for this cell of 60 atoms.

F1-SQS, a special quasirandom structure of polymorph F1, has 60 atoms in the cell that was calculated.
Relaxed:
P1; a 9.509, b 11.044, c 13.100, α 87.4, β 85.1, γ 85.9
Ca 0.470 0.885 0.441
Ca 0.406 0.616 0.860
Ca 0.290 0.443 0.629
Ca 0.156 0.722 0.355
Ca 0.337 0.267 0.842
Ca 0.073 0.822 0.887
Ca 0.051 0.451 0.832
Ca 0.743 0.395 0.389
Sn 0.985 0.645 0.568
Sn 0.571 0.342 0.093
Sn 0.991 0.135 0.922
Sn 0.916 0.829 0.138
Sn 0.578 0.180 0.602
Sn 0.131 0.367 0.376
Sn 0.733 0.945 0.896
Sn 0.204 0.576 0.108
Sn 0.797 0.045 0.390
Sn 0.913 0.185 0.180
Sn 0.641 0.808 0.661
Sn 0.569 0.692 0.110
Sn 0.956 0.334 0.601
Sn 0.443 0.194 0.377
Sn 0.441 0.561 0.338
Sn 0.913 0.967 0.665
Sn 0.626 0.015 0.174
Sn 0.261 0.861 0.082
Sn 0.239 0.132 0.614
Sn 0.756 0.622 0.871
I 0.306 0.202 0.085
I 0.668 0.293 0.871
I 0.771 0.726 0.369
I 0.243 0.753 0.662
I 0.158 0.003 0.366
I 0.616 0.507 0.610
I 0.358 0.975 0.852
I 0.838 0.489 0.147
O 0.835 0.215 0.329
O 0.600 0.715 0.794
O 0.116 0.740 0.184
O 0.382 0.249 0.670
O 0.578 0.275 0.461
O 0.844 0.776 0.914
O 0.242 0.704 0.984
O 0.173 0.300 0.534
O 0.102 0.254 0.834
O 0.691 0.192 0.143
O 0.864 0.763 0.662
O 0.384 0.734 0.374
O 0.281 0.465 0.806
O 0.234 0.524 0.394
O 0.711 0.952 0.739
O 0.847 0.998 0.225
O 0.941 0.428 0.463
O 0.578 0.603 0.978
O 0.063 0.921 0.037
O 0.423 0.082 0.517
O 0.582 0.040 0.334
O 0.952 0.993 0.823
O 0.392 0.602 0.179
O 0.032 0.491 0.662
Ca has 3 to 6 I/O at 2.17–3.45 Å (uncounted ones from 3.24); Sn has 2 to 4 I/O at 2.00–3.40 Å (uncounted ones from 2.82).
By those neighbours, the Ca polyhedra share corners and edges with one another and form isolated groups and chains; the Sn polyhedra share corners and edges with one another and form sheets. All the bonds between cations and anions together form a three-dimensional network.
Volume 22.77 Å³/atom. Energy +97.5 meV/atom above DFT's lowest, where the learned potential had +98.3 above its own lowest of these.
On the final k-mesh, 3×2×2, the largest force is 0.018 eV/Å.
The gap is 2.11 eV, and the smallest direct one 2.15 eV.
The valence top lies at k = (0.000, 0.500, 0.000) in the calculated cell's axes, and is, by the weights at the k-mesh's own edge, 38% O p, 27% Sn s, 18% Sn p and 13% I p. Its inverse masses along x, y and z are 0.54, 0.35 and 0.15 per electron mass.
The conduction bottom lies at k = (0.333, 0.500, 0.000) in the calculated cell's axes, and is, by the weights at the k-mesh's own edge, 56% Sn p, 16% O p, 7% I p, 5% Sn d and 5% Sn s. Its inverse masses along x, y and z are 0.55, 0.17 and 0.30 per electron mass.
The relaxation and the bands in r²SCAN+rVV10 took 33674 s on 16 CPU cores (AMD EPYC).
In our DFT code, on that code's own k-mesh, r²SCAN without rVV10 gives a gap of 2.15 eV and the hybrid with 19.4% exact exchange 3.15 eV. That share is 1/ε∞, with ε∞ = 5.16 from r²SCAN's linear response for S1, since this one's own ε∞ wasn't calculated. Adding the shift gives 3.10 eV.

F2-1, one ordering of polymorph F2, has 30 atoms in the cell that was calculated.
Its relaxation, from the learned potential's structure, with the volume in Å³/atom, the pressure in GPa, the largest force in eV/Å and the energy in meV/atom above the last step's:
22.228 +0.73 0.332 +1.38
22.668 +0.40 0.333 +1.56
22.414 -0.04 0.082 +0.19
22.357 -0.10 0.109 +0.27
22.389 -0.02 0.027 0.00
Relaxed:
P1; a 8.776, b 9.233, c 9.746, α 69.1, β 85.1, γ 65.9
Ca 0.646 0.443 0.636
Ca 0.249 0.501 0.749
Ca 0.851 0.560 0.863
Ca 0.748 0.502 0.249
Sn 0.079 0.315 0.589
Sn 0.093 0.145 0.950
Sn 0.842 0.714 0.477
Sn 0.003 0.780 0.063
Sn 0.200 0.373 0.140
Sn 0.655 0.289 0.022
Sn 0.493 0.223 0.436
Sn 0.417 0.689 0.909
Sn 0.297 0.631 0.359
Sn 0.404 0.859 0.549
I 0.976 0.879 0.722
I 0.992 0.120 0.286
I 0.505 0.884 0.212
I 0.522 0.124 0.777
O 0.854 0.479 0.465
O 0.843 0.307 0.873
O 0.363 0.648 0.552
O 0.012 0.526 0.655
O 0.654 0.697 0.626
O 0.134 0.355 0.947
O 0.485 0.477 0.844
O 0.254 0.397 0.462
O 0.953 0.569 0.104
O 0.643 0.525 0.034
O 0.243 0.607 0.037
O 0.544 0.435 0.395
Ca has 6 or 7 I/O at 2.24–3.36 Å (uncounted ones from 3.25); Sn has 3 or 4 I/O at 2.07–3.39 Å (uncounted ones from 3.31).
By those neighbours, the Ca polyhedra share edges and faces with one another and form sheets; the Sn polyhedra share corners and edges with one another and form chains. All the bonds between cations and anions together form sheets.

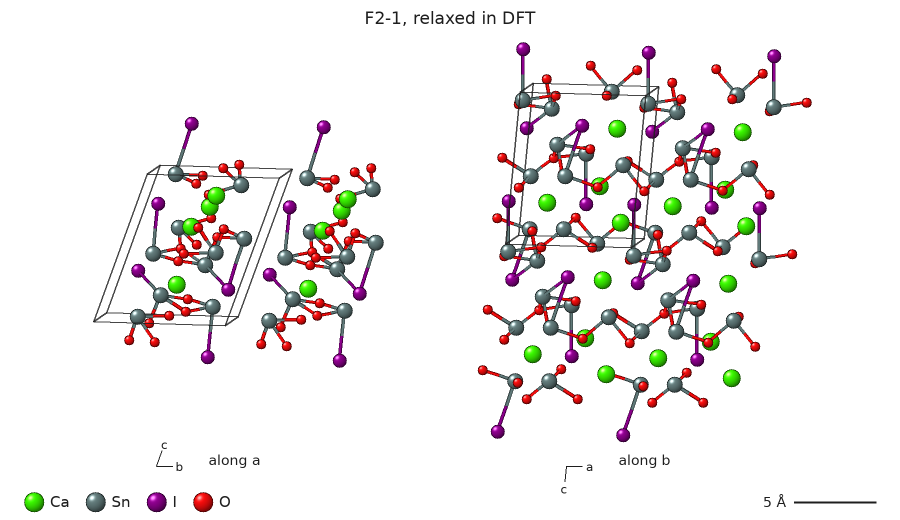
F2-1, relaxed in DFT, seen along a (left) and along b (right), with its conventional cell outlined. The bonds of Ca are left out.

Volume 22.39 Å³/atom. Energy +11.0 meV/atom above DFT's lowest, where the learned potential had +10.4 above its own lowest of these.
On the final k-mesh, 3×3×3, the largest force is 0.026 eV/Å.
The gap is 1.59 eV, and the smallest direct one 1.93 eV.
The valence top lies at 0.5 of the way from R_2 to Γ, and is, by the weights at the k-mesh's own edge, 38% O p, 24% Sn s, 20% Sn p and 14% I p. Its inverse masses along x, y and z are 0.87, 0.94 and 1.68 per electron mass.
The conduction bottom lies at T_2, and is, by the weights at the k-mesh's own edge, 57% Sn p, 19% O p, 5% Sn s, 5% O s and 5% Sn d. Its inverse masses along x, y and z are 0.90, 0.92 and 2.87 per electron mass.
The relaxation and the bands in r²SCAN+rVV10 took 7739 s on 16 CPU cores (Intel(R) Xeon(R) Processor @ 2.80GHz).
In our DFT code, on that code's own k-mesh, r²SCAN without rVV10 gives a gap of 1.67 eV and the hybrid with 19.4% exact exchange 2.61 eV. That share is 1/ε∞, with ε∞ = 5.16 from r²SCAN's linear response for S1, since this one's own ε∞ wasn't calculated. Adding the shift gives 2.53 eV.
The bands nearest the valence top, in eV from it:
Γ: -1.40 -1.35 -1.17 -1.08 -0.73 -0.52 -0.37 -0.05 1.92 1.98 2.43 2.49 2.71 2.77 3.27 3.63
X: -1.46 -1.30 -1.19 -1.11 -0.69 -0.56 -0.35 -0.34 1.97 2.42 2.56 2.72 2.94 2.96 3.41 3.56
Y: -1.46 -1.40 -1.29 -1.09 -1.08 -0.67 -0.19 -0.18 1.90 2.04 2.21 2.64 2.92 2.99 3.20 3.59
Z: -1.39 -1.34 -1.15 -0.92 -0.60 -0.53 -0.38 -0.32 1.96 2.08 2.25 2.65 2.75 2.89 3.13 3.48
R_2: -1.49 -1.42 -1.22 -1.14 -0.98 -0.86 -0.66 -0.04 2.43 2.48 2.53 2.56 2.93 3.02 3.20 3.28
T_2: -1.37 -1.31 -1.16 -1.05 -0.80 -0.73 -0.56 -0.37 1.60 2.03 2.41 2.70 2.73 2.94 3.34 3.48
U_2: -1.49 -1.34 -1.28 -1.09 -0.72 -0.71 -0.27 -0.21 2.06 2.33 2.48 2.70 2.77 2.95 3.34 3.64
V_2: -1.41 -1.32 -1.31 -0.93 -0.84 -0.69 -0.67 -0.43 2.19 2.32 2.39 2.94 3.01 3.15 3.36 3.43
0.5 of the way from Γ to X: -1.49 -1.30 -1.11 -1.00 -0.78 -0.58 -0.33 -0.22 1.95 2.24 2.39 2.71 2.80 2.88 3.39 3.47
0.5 of the way from Y to Γ: -1.43 -1.29 -1.23 -1.15 -0.90 -0.69 -0.23 -0.10 1.83 2.15 2.27 2.59 2.79 2.98 3.24 3.51
0.5 of the way from Γ to Z: -1.45 -1.30 -1.12 -0.93 -0.82 -0.46 -0.36 -0.21 1.95 2.06 2.26 2.58 2.65 2.92 3.25 3.56
0.5 of the way from R_2 to Γ: -1.45 -1.41 -1.21 -1.09 -0.93 -0.71 -0.36 0.01 2.14 2.25 2.37 2.52 2.75 3.17 3.30 3.47
0.5 of the way from Γ to T_2: -1.40 -1.31 -1.05 -1.01 -0.88 -0.68 -0.41 -0.18 1.76 2.06 2.40 2.50 2.61 3.06 3.35 3.46
0.5 of the way from U_2 to Γ: -1.55 -1.33 -1.14 -1.06 -0.72 -0.61 -0.32 -0.13 2.02 2.26 2.35 2.51 2.81 2.96 3.23 3.53
0.5 of the way from Γ to V_2: -1.51 -1.32 -1.24 -0.86 -0.79 -0.75 -0.42 -0.32 1.85 2.26 2.46 2.55 2.92 3.07 3.19 3.42
The density of states per eV and atom, smeared by 0.1 eV, against the energy in eV from the valence top. An orbital's share counts only what lies in the atoms' spheres. Energies with no states are left out. Columns: total, O p, Ca d, Sn s, Sn p, I p.
-8.0: 0.22 0.06 0.00 0.06 0.00 0.00
-7.8: 0.20 0.05 0.00 0.06 0.00 0.00
-7.6: 0.40 0.11 0.00 0.11 0.01 0.00
-7.4: 0.35 0.10 0.00 0.09 0.01 0.00
-7.2: 0.30 0.08 0.00 0.08 0.01 0.00
-7.0: 0.30 0.08 0.00 0.08 0.01 0.00
-6.8: 0.20 0.06 0.00 0.05 0.00 0.00
-6.6: 0.26 0.07 0.00 0.07 0.00 0.00
-6.4: 0.34 0.09 0.00 0.08 0.01 0.00
-6.2: 0.21 0.06 0.00 0.05 0.00 0.00
-6.0: 0.22 0.06 0.00 0.05 0.01 0.00
-5.8: 0.18 0.05 0.00 0.04 0.00 0.00
-5.6: 0.08 0.02 0.00 0.02 0.00 0.00
-5.4: 0.01 0.00 0.00 0.00 0.00 0.00
-5.2: 0.03 0.01 0.00 0.00 0.00 0.00
-5.0: 0.33 0.15 0.00 0.00 0.04 0.01
-4.8: 0.68 0.30 0.00 0.01 0.09 0.02
-4.6: 0.71 0.32 0.01 0.01 0.08 0.02
-4.4: 0.56 0.26 0.00 0.01 0.06 0.02
-4.2: 0.58 0.28 0.01 0.01 0.06 0.02
-4.0: 0.60 0.28 0.01 0.01 0.05 0.03
-3.8: 0.70 0.34 0.01 0.01 0.06 0.03
-3.6: 0.77 0.38 0.01 0.01 0.06 0.04
-3.4: 0.76 0.38 0.01 0.01 0.05 0.04
-3.2: 0.61 0.29 0.01 0.01 0.03 0.05
-3.0: 0.87 0.42 0.01 0.01 0.04 0.08
-2.8: 1.21 0.58 0.02 0.01 0.05 0.13
-2.6: 1.23 0.57 0.02 0.01 0.04 0.16
-2.4: 1.01 0.45 0.01 0.01 0.03 0.16
-2.2: 0.83 0.31 0.01 0.01 0.03 0.17
-2.0: 0.77 0.25 0.01 0.01 0.03 0.19
-1.8: 0.51 0.15 0.00 0.01 0.02 0.13
-1.6: 0.60 0.14 0.00 0.03 0.04 0.14
-1.4: 0.60 0.12 0.00 0.04 0.05 0.14
-1.2: 0.41 0.08 0.00 0.04 0.04 0.09
-1.0: 0.35 0.08 0.00 0.04 0.04 0.05
-0.8: 0.36 0.09 0.00 0.05 0.04 0.04
-0.6: 0.33 0.08 0.00 0.04 0.04 0.04
-0.4: 0.29 0.06 0.00 0.04 0.03 0.04
-0.2: 0.23 0.05 0.00 0.04 0.03 0.03
0.0: 0.06 0.01 0.00 0.01 0.01 0.01
1.6: 0.02 0.00 0.00 0.00 0.01 0.00
1.8: 0.09 0.01 0.00 0.00 0.03 0.00
2.0: 0.22 0.02 0.00 0.01 0.07 0.01
2.2: 0.25 0.02 0.00 0.01 0.07 0.01
2.4: 0.37 0.03 0.00 0.01 0.11 0.02
2.6: 0.34 0.03 0.00 0.01 0.10 0.01
2.8: 0.31 0.02 0.00 0.01 0.08 0.01
3.0: 0.32 0.03 0.01 0.01 0.08 0.01
3.2: 0.33 0.03 0.01 0.01 0.08 0.01
3.4: 0.28 0.02 0.01 0.01 0.07 0.01
3.6: 0.43 0.04 0.01 0.01 0.10 0.01
3.8: 0.41 0.04 0.01 0.01 0.10 0.01
4.0: 0.39 0.03 0.01 0.01 0.09 0.01
4.2: 0.37 0.03 0.02 0.01 0.08 0.01
4.4: 0.41 0.03 0.04 0.01 0.09 0.01
4.6: 0.47 0.04 0.05 0.01 0.09 0.01
4.8: 0.53 0.04 0.08 0.01 0.09 0.01
5.0: 0.63 0.04 0.13 0.01 0.10 0.01
5.2: 0.68 0.05 0.15 0.01 0.10 0.02
5.4: 0.73 0.05 0.17 0.01 0.11 0.02
5.6: 0.67 0.04 0.18 0.01 0.10 0.01
5.8: 0.64 0.04 0.19 0.01 0.09 0.01
6.0: 0.69 0.04 0.22 0.01 0.09 0.01
6.2: 0.76 0.04 0.26 0.01 0.10 0.01
6.4: 0.62 0.04 0.23 0.01 0.07 0.01

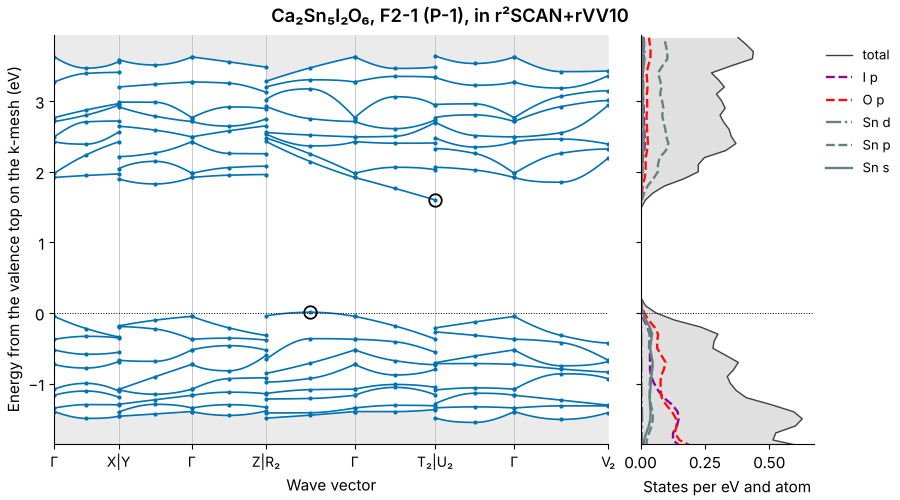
Bands and density of states of F2-1, in its cell of 30 atoms. The gap is 1.59 eV and indirect. The valence top lies between R₂ and Γ with most weight on O p, and the conduction bottom at T₂ with most on Sn p. Dots are calculated levels and lines join them in order of energy; only 16 bands round the valence top were kept, and any others lie in the grey areas. Rings mark the band edges.

S1, an ordered state, has 30 atoms in the cell that was calculated.
Its relaxation, from the learned potential's structure, with the volume in Å³/atom, the pressure in GPa, the largest force in eV/Å and the energy in meV/atom above the last step's:
23.306 +0.74 0.303 +1.08
23.774 +0.46 0.292 +1.08
23.556 -0.01 0.022 0.00
Relaxed:
P-1; a 8.302, b 9.595, c 10.297, α 71.3, β 83.7, γ 65.5
Ca 2i 0.965 0.926 0.371
Ca 1f 0.500 0.000 0.500
Ca 1a 0.000 0.000 0.000
Sn 2i 0.380 0.847 0.242
Sn 2i 0.291 0.682 0.624
Sn 2i 0.115 0.225 0.211
Sn 2i 0.207 0.278 0.828
Sn 2i 0.436 0.844 0.836
I 2i 0.234 0.339 0.520
I 2i 0.212 0.628 0.120
O 2i 0.125 0.018 0.173
O 2i 0.016 0.840 0.612
O 2i 0.668 0.122 0.353
O 2i 0.265 0.772 0.416
O 2i 0.384 0.054 0.287
O 2i 0.211 0.058 0.839
Ca has 6 or 7 I/O at 2.24–3.42 Å; Sn has 3 I/O at 2.00–3.24 Å.
By those neighbours, the Ca polyhedra share edges with one another and form sheets; the Sn polyhedra share corners and edges with one another and form chains. All the bonds between cations and anions together form sheets.

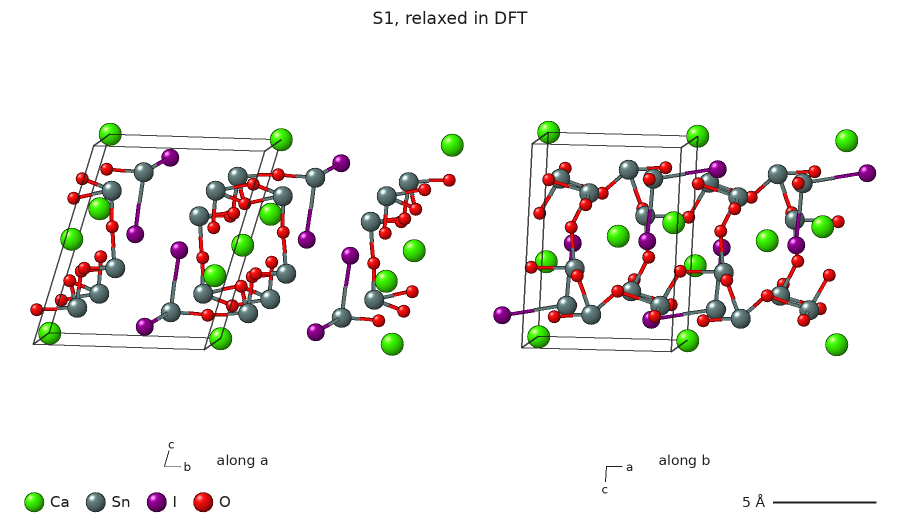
S1, relaxed in DFT, seen along a (left) and along b (right), with its conventional cell outlined. The bonds of Ca are left out.

Volume 23.56 Å³/atom. Energy 0.0 meV/atom above DFT's lowest, where the learned potential had 0.0 above its own lowest of these.
On the final k-mesh, 3×3×3, the largest force is 0.043 eV/Å.
The gap is 1.96 eV, and the smallest direct one 1.98 eV.
The valence top lies at Y, and is, by the weights at the k-mesh's own edge, 32% I p, 27% O p, 22% Sn s and 15% Sn p. Its inverse masses along x, y and z are 1.49, 0.03 and 0.24 per electron mass.
The conduction bottom lies at Γ, and is, by the weights at the k-mesh's own edge, 53% Sn p, 17% O p, 10% I p, 7% Sn d and 4% Sn s. Its inverse masses along x, y and z are 0.25, 0.50 and 1.50 per electron mass.
The relaxation and the bands in r²SCAN+rVV10 took 4124 s on 16 CPU cores (AMD EPYC).
In our DFT code, on that code's own k-mesh, r²SCAN without rVV10 gives a gap of 1.99 eV and the hybrid with 19.4% exact exchange 2.96 eV. That share is 1/ε∞, with ε∞ = 5.16 from r²SCAN's linear response for this state. Adding the shift gives 2.93 eV.
The bands nearest the valence top, in eV from it:
Γ: -0.82 -0.78 -0.77 -0.62 -0.57 -0.45 -0.14 -0.01 1.97 2.41 2.72 2.84 3.35 3.43 3.44 3.67
X: -1.22 -0.99 -0.78 -0.63 -0.55 -0.47 -0.24 -0.06 2.13 2.27 2.86 3.10 3.18 3.52 3.67 3.69
Y: -0.96 -0.77 -0.66 -0.59 -0.53 -0.48 -0.07 0.01 2.14 2.58 2.89 2.98 3.09 3.37 3.61 3.81
Z: -0.91 -0.65 -0.46 -0.46 -0.45 -0.20 -0.14 -0.03 2.10 2.25 2.50 2.91 3.07 3.18 3.42 3.51
R_2: -1.20 -0.95 -0.82 -0.52 -0.51 -0.46 -0.37 -0.25 2.41 2.83 2.89 3.02 3.21 3.57 3.65 3.81
T_2: -0.75 -0.68 -0.58 -0.52 -0.49 -0.26 -0.13 -0.05 2.25 2.27 2.60 2.95 3.04 3.25 3.68 3.69
U_2: -1.04 -1.04 -0.88 -0.62 -0.44 -0.44 -0.27 -0.21 2.08 2.51 2.94 3.06 3.30 3.61 3.66 3.73
V_2: -1.18 -1.02 -0.84 -0.72 -0.48 -0.41 -0.23 -0.12 2.49 2.52 3.08 3.11 3.13 3.45 3.48 3.63
0.2 of the way from Γ to X: -0.84 -0.76 -0.75 -0.63 -0.54 -0.46 -0.18 -0.03 1.98 2.40 2.77 2.83 3.30 3.42 3.51 3.70
0.4 of the way from Γ to X: -0.91 -0.75 -0.74 -0.60 -0.50 -0.47 -0.26 -0.08 2.00 2.37 2.81 2.92 3.22 3.48 3.52 3.72
0.6 of the way from Γ to X: -1.03 -0.80 -0.76 -0.56 -0.53 -0.42 -0.35 -0.09 2.05 2.34 2.82 3.07 3.17 3.48 3.54 3.72
0.8 of the way from Γ to X: -1.19 -0.90 -0.78 -0.58 -0.55 -0.47 -0.28 -0.07 2.10 2.30 2.84 3.12 3.17 3.50 3.60 3.72
0.2 of the way from Y to Γ: -0.96 -0.77 -0.66 -0.59 -0.53 -0.47 -0.08 0.01 2.14 2.55 2.86 2.97 3.11 3.35 3.59 3.85
0.4 of the way from Y to Γ: -0.97 -0.78 -0.67 -0.62 -0.52 -0.45 -0.09 0.00 2.11 2.50 2.79 2.94 3.18 3.31 3.55 3.88
0.6 of the way from Y to Γ: -0.95 -0.78 -0.68 -0.64 -0.52 -0.44 -0.11 -0.01 2.05 2.46 2.73 2.90 3.26 3.32 3.52 3.78
0.8 of the way from Y to Γ: -0.88 -0.78 -0.72 -0.64 -0.54 -0.45 -0.13 -0.01 1.99 2.42 2.71 2.86 3.32 3.37 3.49 3.69
0.2 of the way from Γ to Z: -0.84 -0.78 -0.73 -0.60 -0.54 -0.43 -0.13 -0.02 1.98 2.39 2.69 2.85 3.33 3.42 3.42 3.65
0.4 of the way from Γ to Z: -0.86 -0.74 -0.67 -0.57 -0.48 -0.37 -0.12 -0.03 2.01 2.35 2.62 2.87 3.27 3.35 3.40 3.61
0.6 of the way from Γ to Z: -0.88 -0.70 -0.60 -0.52 -0.44 -0.29 -0.11 -0.04 2.05 2.31 2.55 2.89 3.18 3.27 3.40 3.57
0.8 of the way from Γ to Z: -0.90 -0.66 -0.53 -0.48 -0.42 -0.23 -0.13 -0.03 2.08 2.27 2.51 2.90 3.10 3.21 3.41 3.52
0.2 of the way from R_2 to Γ: -1.11 -0.89 -0.76 -0.54 -0.51 -0.46 -0.40 -0.25 2.34 2.79 2.94 3.03 3.21 3.49 3.67 3.71
0.4 of the way from R_2 to Γ: -0.98 -0.84 -0.64 -0.59 -0.52 -0.48 -0.39 -0.23 2.20 2.68 2.97 3.04 3.19 3.40 3.61 3.70
0.6 of the way from R_2 to Γ: -0.86 -0.80 -0.72 -0.60 -0.52 -0.48 -0.30 -0.15 2.08 2.55 2.91 2.95 3.21 3.39 3.57 3.68
0.8 of the way from R_2 to Γ: -0.82 -0.78 -0.77 -0.61 -0.55 -0.46 -0.20 -0.04 2.00 2.44 2.78 2.87 3.29 3.41 3.50 3.67
0.2 of the way from Γ to T_2: -0.87 -0.76 -0.73 -0.63 -0.51 -0.45 -0.14 -0.01 1.99 2.41 2.73 2.83 3.32 3.35 3.48 3.71
0.4 of the way from Γ to T_2: -0.90 -0.74 -0.67 -0.61 -0.48 -0.39 -0.14 -0.02 2.05 2.42 2.70 2.85 3.19 3.32 3.51 3.76
0.6 of the way from Γ to T_2: -0.86 -0.72 -0.60 -0.57 -0.48 -0.32 -0.13 -0.03 2.12 2.42 2.63 2.90 3.08 3.30 3.56 3.73
0.8 of the way from Γ to T_2: -0.79 -0.69 -0.58 -0.53 -0.49 -0.27 -0.13 -0.04 2.18 2.35 2.60 2.95 3.04 3.27 3.64 3.69
0.2 of the way from U_2 to Γ: -1.02 -0.89 -0.84 -0.62 -0.46 -0.43 -0.30 -0.21 2.06 2.51 2.92 3.07 3.25 3.53 3.64 3.85
0.4 of the way from U_2 to Γ: -0.93 -0.82 -0.69 -0.60 -0.49 -0.43 -0.36 -0.20 2.02 2.50 2.87 3.05 3.20 3.44 3.62 3.80
0.6 of the way from U_2 to Γ: -0.89 -0.74 -0.64 -0.61 -0.57 -0.43 -0.30 -0.13 1.99 2.46 2.78 2.97 3.23 3.39 3.58 3.75
0.8 of the way from U_2 to Γ: -0.86 -0.76 -0.70 -0.62 -0.57 -0.45 -0.20 -0.04 1.97 2.42 2.73 2.88 3.30 3.39 3.52 3.69
0.2 of the way from Γ to V_2: -0.92 -0.75 -0.72 -0.63 -0.52 -0.45 -0.18 -0.03 1.99 2.42 2.74 2.85 3.25 3.42 3.54 3.77
0.4 of the way from Γ to V_2: -1.00 -0.83 -0.62 -0.61 -0.47 -0.41 -0.28 -0.07 2.06 2.45 2.77 2.94 3.13 3.50 3.62 3.76
0.6 of the way from Γ to V_2: -1.06 -0.91 -0.70 -0.59 -0.48 -0.40 -0.30 -0.10 2.20 2.51 2.84 3.06 3.15 3.42 3.59 3.78
0.8 of the way from Γ to V_2: -1.11 -0.99 -0.77 -0.70 -0.49 -0.41 -0.25 -0.11 2.37 2.55 2.96 3.09 3.26 3.35 3.50 3.74
The density of states per eV and atom, smeared by 0.1 eV, against the energy in eV from the valence top. An orbital's share counts only what lies in the atoms' spheres. Energies with no states are left out. Columns: total, O p, Ca d, Sn s, Sn p, I p.
-7.8: 0.12 0.03 0.00 0.04 0.00 0.00
-7.6: 0.33 0.09 0.00 0.10 0.01 0.00
-7.4: 0.33 0.09 0.00 0.09 0.01 0.00
-7.2: 0.21 0.06 0.00 0.06 0.01 0.00
-7.0: 0.24 0.07 0.00 0.06 0.01 0.00
-6.8: 0.35 0.10 0.00 0.09 0.01 0.00
-6.6: 0.16 0.04 0.00 0.04 0.00 0.00
-6.4: 0.36 0.09 0.00 0.09 0.01 0.00
-6.2: 0.33 0.09 0.00 0.08 0.01 0.00
-6.0: 0.29 0.08 0.00 0.07 0.01 0.00
-5.8: 0.39 0.11 0.00 0.09 0.01 0.00
-5.6: 0.22 0.07 0.00 0.05 0.01 0.00
-5.4: 0.01 0.00 0.00 0.00 0.00 0.00
-4.8: 0.07 0.03 0.00 0.00 0.01 0.00
-4.6: 0.43 0.20 0.00 0.00 0.06 0.01
-4.4: 0.55 0.26 0.01 0.01 0.07 0.01
-4.2: 0.42 0.19 0.00 0.01 0.05 0.01
-4.0: 0.65 0.29 0.01 0.01 0.06 0.03
-3.8: 0.73 0.35 0.01 0.01 0.07 0.03
-3.6: 0.86 0.42 0.01 0.01 0.07 0.03
-3.4: 1.01 0.50 0.01 0.01 0.08 0.05
-3.2: 0.85 0.41 0.01 0.01 0.06 0.05
-3.0: 0.76 0.36 0.01 0.01 0.05 0.06
-2.8: 0.65 0.29 0.01 0.01 0.03 0.07
-2.6: 0.97 0.46 0.01 0.01 0.04 0.11
-2.4: 1.14 0.54 0.02 0.01 0.04 0.13
-2.2: 0.97 0.44 0.01 0.01 0.03 0.13
-2.0: 0.89 0.39 0.01 0.01 0.02 0.14
-1.8: 0.72 0.26 0.01 0.01 0.02 0.15
-1.6: 0.78 0.20 0.01 0.01 0.02 0.23
-1.4: 0.70 0.13 0.00 0.01 0.02 0.24
-1.2: 0.21 0.04 0.00 0.01 0.01 0.07
-1.0: 0.27 0.07 0.00 0.02 0.03 0.04
-0.8: 0.47 0.11 0.00 0.05 0.05 0.06
-0.6: 0.69 0.18 0.00 0.08 0.08 0.07
-0.4: 0.61 0.17 0.00 0.07 0.07 0.05
-0.2: 0.37 0.08 0.00 0.05 0.04 0.04
0.0: 0.20 0.04 0.00 0.03 0.02 0.03
0.2: 0.01 0.00 0.00 0.00 0.00 0.00
1.8: 0.01 0.00 0.00 0.00 0.00 0.00
2.0: 0.09 0.01 0.00 0.00 0.02 0.00
2.2: 0.19 0.02 0.00 0.01 0.05 0.01
2.4: 0.24 0.02 0.00 0.01 0.06 0.01
2.6: 0.19 0.01 0.00 0.01 0.05 0.01
2.8: 0.23 0.02 0.00 0.01 0.07 0.01
3.0: 0.39 0.03 0.00 0.02 0.11 0.02
3.2: 0.36 0.03 0.01 0.01 0.09 0.01
3.4: 0.35 0.03 0.01 0.01 0.09 0.01
3.6: 0.41 0.03 0.01 0.01 0.10 0.01
3.8: 0.30 0.02 0.01 0.01 0.08 0.01
4.0: 0.35 0.03 0.01 0.01 0.09 0.01
4.2: 0.42 0.03 0.01 0.01 0.10 0.01
4.4: 0.39 0.03 0.02 0.01 0.10 0.01
4.6: 0.44 0.04 0.02 0.01 0.11 0.01
4.8: 0.44 0.03 0.03 0.01 0.10 0.01
5.0: 0.42 0.03 0.05 0.01 0.08 0.01
5.2: 0.58 0.04 0.09 0.01 0.10 0.01
5.4: 0.65 0.04 0.11 0.01 0.10 0.01
5.6: 0.63 0.04 0.12 0.01 0.10 0.01
5.8: 0.66 0.04 0.13 0.01 0.11 0.01
6.0: 0.73 0.04 0.19 0.01 0.10 0.01
6.2: 0.83 0.05 0.25 0.01 0.10 0.01
6.4: 0.88 0.05 0.30 0.01 0.11 0.01
6.6: 0.85 0.05 0.29 0.01 0.11 0.02
6.8: 0.76 0.05 0.25 0.01 0.10 0.02
7.0: 0.74 0.05 0.26 0.01 0.09 0.01
7.2: 0.71 0.05 0.26 0.01 0.08 0.01
7.4: 0.54 0.04 0.16 0.01 0.08 0.01
7.6: 0.62 0.04 0.19 0.01 0.07 0.01
7.8: 0.54 0.04 0.15 0.01 0.06 0.01
8.0: 0.48 0.03 0.11 0.01 0.05 0.01
8.2: 0.53 0.04 0.14 0.01 0.05 0.01
8.4: 0.67 0.05 0.20 0.02 0.06 0.01
8.6: 0.70 0.05 0.21 0.02 0.06 0.01
8.8: 0.74 0.05 0.23 0.02 0.06 0.01
9.0: 0.79 0.06 0.26 0.02 0.06 0.01
9.2: 0.75 0.05 0.18 0.02 0.06 0.01
9.4: 0.65 0.04 0.11 0.01 0.06 0.01
9.6: 0.52 0.03 0.08 0.01 0.05 0.01

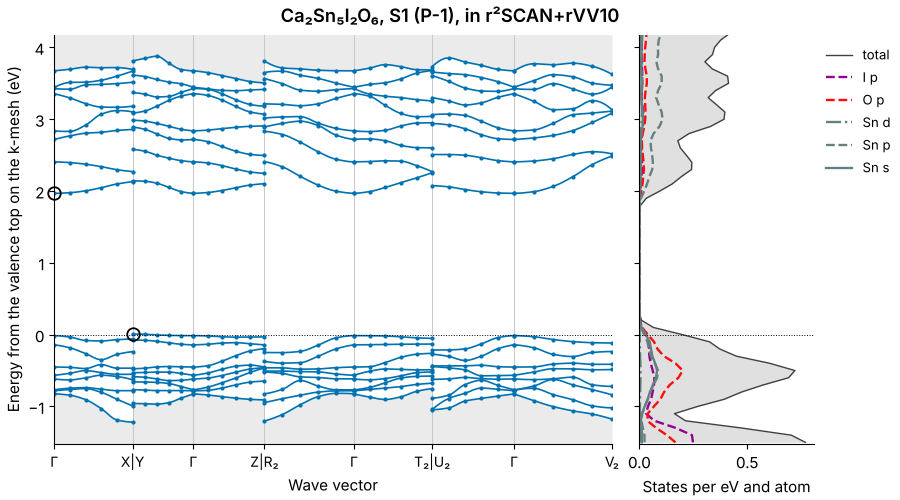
Bands and density of states of S1, in its cell of 30 atoms. The gap is 1.96 eV and indirect. The valence top lies at Y with most weight on I p, and the conduction bottom at Γ with most on Sn p. Dots are calculated levels and lines join them in order of energy; only 16 bands round the valence top were kept, and any others lie in the grey areas. Rings mark the band edges.

S10, an ordered state, has 15 atoms in the cell that was calculated.
Its relaxation, from the learned potential's structure, with the volume in Å³/atom, the pressure in GPa, the largest force in eV/Å and the energy in meV/atom above the last step's:
21.423 +0.78 0.263 +1.11
21.853 +0.28 0.257 +1.65
21.596 -0.10 0.034 +0.04
21.504 +0.03 0.037 +0.02
21.520 +0.06 0.016 0.00
Relaxed:
P1; a 5.785, b 7.781, c 8.025, α 71.1, β 71.0, γ 85.8
Ca 0.804 0.482 0.897
Ca 0.171 0.485 0.192
Sn 0.299 0.856 0.796
Sn 0.572 0.164 0.317
Sn 0.461 0.535 0.542
Sn 0.218 0.169 0.992
Sn 0.674 0.835 0.072
I 0.826 0.175 0.667
I 0.046 0.775 0.437
O 0.921 0.284 0.146
O 0.983 0.696 0.985
O 0.203 0.400 0.783
O 0.442 0.410 0.360
O 0.448 0.286 0.077
O 0.495 0.696 0.967
Ca has 6 or 7 I/O at 2.31–3.53 Å (uncounted ones from 3.50); Sn has 2 or 3 I/O at 2.02–3.35 Å (uncounted ones from 3.43).
By those neighbours, the Ca polyhedra share corners and edges with one another and form sheets; the Sn polyhedra share corners with one another and form chains and sheets. All the bonds between cations and anions together form a three-dimensional network.

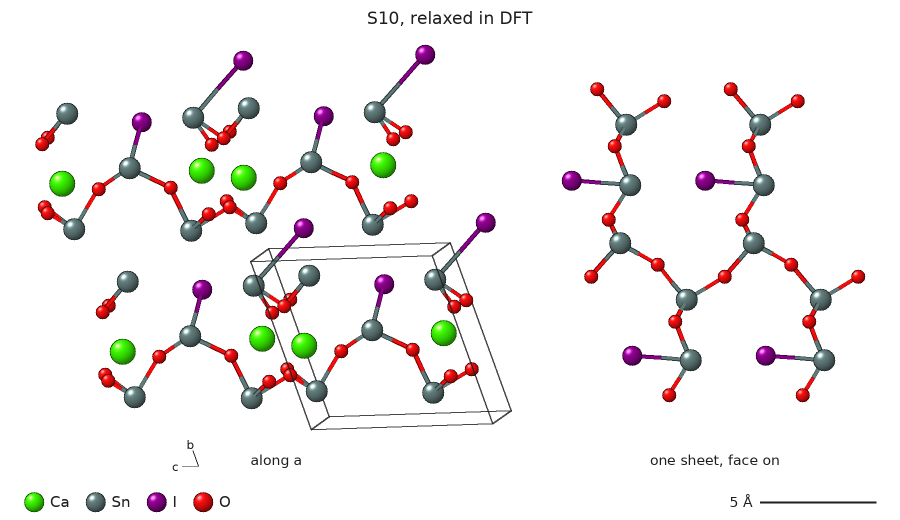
S10, relaxed in DFT, seen along a (left) and as one sheet, face on (right), with its conventional cell outlined. The bonds of Ca are left out.

Volume 21.52 Å³/atom. Energy +9.1 meV/atom above DFT's lowest, where the learned potential had +10.2 above its own lowest of these.
On the final k-mesh, 4×3×3, the largest force is 0.021 eV/Å.
The gap is 1.61 eV, and the smallest direct one 1.62 eV.
The valence top lies at V_2, and is, by the weights at the k-mesh's own edge, 32% O p, 23% I p, 22% Sn s and 18% Sn p. Its inverse masses along x, y and z are 1.68, 1.01 and 0.34 per electron mass.
The conduction bottom lies at k = (0.500, 0.333, 0.000) in the calculated cell's axes, and is, by the weights at the k-mesh's own edge, 59% Sn p, 17% O p, 6% I p, 6% Sn d and 3% Sn s. Its inverse masses along x, y and z are 0.65, 0.21 and 1.14 per electron mass.
The relaxation and the bands in r²SCAN+rVV10 took 6251 s on 16 CPU cores (Intel(R) Xeon(R) Processor).
In our DFT code, on that code's own k-mesh, r²SCAN without rVV10 gives a gap of 1.67 eV and the hybrid with 19.4% exact exchange 2.60 eV. That share is 1/ε∞, with ε∞ = 5.16 from r²SCAN's linear response for S1, since this one's own ε∞ wasn't calculated. Adding the shift gives 2.55 eV.
The bands nearest the valence top, in eV from it:
Γ: -2.34 -2.25 -2.17 -1.82 -1.55 -1.21 -0.67 -0.47 2.02 2.21 2.26 3.19 3.57 3.87 4.32 4.55
X: -2.32 -2.13 -1.78 -1.63 -1.36 -1.17 -0.44 -0.13 1.73 2.24 3.43 3.48 3.83 4.08 4.33 4.53
Y: -2.29 -2.19 -2.06 -1.91 -1.66 -1.08 -0.93 -0.48 2.02 2.35 2.53 3.24 3.68 3.96 4.28 4.59
Z: -2.34 -2.17 -2.08 -1.85 -1.66 -1.23 -0.78 -0.49 1.74 2.35 2.76 3.11 3.37 3.99 4.13 4.36
R_2: -2.31 -2.15 -1.94 -1.56 -1.33 -1.23 -0.75 -0.02 1.93 2.30 3.09 3.54 3.85 4.23 4.29 4.74
T_2: -2.39 -2.21 -2.00 -1.86 -1.68 -1.44 -0.83 -0.47 2.02 2.35 2.58 2.89 3.61 4.07 4.22 4.43
U_2: -2.27 -2.16 -1.79 -1.67 -1.36 -1.08 -0.39 -0.29 1.67 2.60 2.76 3.64 3.74 4.08 4.50 4.68
V_2: -2.28 -2.20 -1.95 -1.58 -1.27 -1.20 -0.69 0.04 1.65 2.34 3.25 3.50 3.79 3.90 4.55 4.66
0.25 of the way from Γ to X: -2.37 -2.23 -1.94 -1.80 -1.59 -1.19 -0.71 -0.41 1.97 2.11 2.57 3.13 3.78 3.92 4.34 4.45
0.5 of the way from Γ to X: -2.39 -2.18 -1.77 -1.69 -1.49 -1.16 -0.73 -0.31 1.87 2.11 3.07 3.19 3.82 3.99 4.35 4.49
0.75 of the way from Γ to X: -2.35 -2.15 -1.78 -1.64 -1.35 -1.16 -0.55 -0.21 1.77 2.21 3.36 3.52 3.63 3.98 4.33 4.60
0.25 of the way from Y to Γ: -2.30 -2.20 -2.04 -1.92 -1.65 -1.09 -0.91 -0.47 2.02 2.26 2.58 3.19 3.71 3.96 4.26 4.54
0.5 of the way from Y to Γ: -2.32 -2.23 -2.03 -1.91 -1.61 -1.14 -0.83 -0.46 2.00 2.20 2.55 3.15 3.67 3.92 4.32 4.52
0.75 of the way from Y to Γ: -2.33 -2.24 -2.12 -1.85 -1.57 -1.19 -0.73 -0.46 1.99 2.20 2.38 3.17 3.60 3.88 4.35 4.52
0.25 of the way from Γ to Z: -2.33 -2.20 -2.17 -1.83 -1.59 -1.18 -0.72 -0.47 1.97 2.21 2.35 3.21 3.55 3.95 4.26 4.44
0.5 of the way from Γ to Z: -2.31 -2.19 -2.09 -1.85 -1.66 -1.15 -0.79 -0.46 1.85 2.25 2.54 3.22 3.43 4.00 4.22 4.47
0.75 of the way from Γ to Z: -2.32 -2.19 -2.07 -1.85 -1.68 -1.20 -0.80 -0.48 1.77 2.32 2.71 3.15 3.36 3.99 4.20 4.41
0.25 of the way from R_2 to Γ: -2.27 -2.15 -1.96 -1.54 -1.32 -1.24 -0.79 -0.10 1.94 2.14 3.10 3.36 3.92 4.06 4.36 4.74
0.5 of the way from R_2 to Γ: -2.37 -2.19 -1.92 -1.57 -1.40 -1.22 -0.86 -0.23 1.85 2.05 2.92 3.30 3.74 4.11 4.44 4.63
0.75 of the way from R_2 to Γ: -2.35 -2.25 -1.88 -1.81 -1.54 -1.21 -0.78 -0.36 1.88 2.11 2.56 3.22 3.76 4.02 4.32 4.36
0.25 of the way from Γ to T_2: -2.35 -2.23 -2.13 -1.85 -1.61 -1.17 -0.74 -0.44 1.98 2.15 2.34 3.26 3.65 3.91 4.18 4.43
0.5 of the way from Γ to T_2: -2.32 -2.22 -2.09 -1.92 -1.64 -1.18 -0.84 -0.44 1.97 2.14 2.48 3.32 3.43 4.02 4.21 4.51
0.75 of the way from Γ to T_2: -2.32 -2.22 -2.04 -1.92 -1.63 -1.35 -0.84 -0.46 2.00 2.26 2.58 2.97 3.56 4.04 4.30 4.46
0.25 of the way from U_2 to Γ: -2.27 -2.18 -1.80 -1.66 -1.37 -1.09 -0.53 -0.29 1.73 2.44 2.94 3.38 3.76 4.14 4.31 4.65
0.5 of the way from U_2 to Γ: -2.30 -2.25 -1.84 -1.65 -1.48 -1.13 -0.73 -0.30 1.86 2.16 3.00 3.24 3.60 4.07 4.29 4.67
0.75 of the way from U_2 to Γ: -2.36 -2.25 -1.96 -1.82 -1.54 -1.19 -0.72 -0.40 1.93 2.12 2.61 3.18 3.62 3.98 4.33 4.49
0.25 of the way from Γ to V_2: -2.33 -2.20 -2.08 -1.82 -1.60 -1.16 -0.72 -0.41 1.99 2.09 2.66 3.16 3.71 3.90 4.29 4.49
0.5 of the way from Γ to V_2: -2.30 -2.10 -1.99 -1.70 -1.53 -1.15 -0.72 -0.30 1.84 2.23 3.06 3.31 3.69 3.96 4.18 4.60
0.75 of the way from Γ to V_2: -2.27 -2.12 -1.94 -1.58 -1.37 -1.16 -0.71 -0.11 1.73 2.31 3.27 3.44 3.57 4.12 4.32 4.66
The density of states per eV and atom, smeared by 0.1 eV, against the energy in eV from the valence top. An orbital's share counts only what lies in the atoms' spheres. Energies with no states are left out. Columns: total, O p, Ca d, Sn s, Sn p, I p.
-8.0: 0.36 0.10 0.00 0.10 0.01 0.00
-7.8: 0.40 0.11 0.00 0.11 0.01 0.00
-7.6: 0.20 0.06 0.00 0.05 0.01 0.00
-7.4: 0.21 0.05 0.00 0.06 0.00 0.00
-7.2: 0.31 0.07 0.00 0.08 0.01 0.00
-7.0: 0.40 0.09 0.00 0.10 0.01 0.01
-6.8: 0.25 0.07 0.00 0.06 0.01 0.00
-6.6: 0.16 0.04 0.00 0.04 0.01 0.00
-6.4: 0.11 0.03 0.00 0.03 0.00 0.00
-6.2: 0.18 0.05 0.00 0.04 0.01 0.00
-6.0: 0.16 0.04 0.00 0.04 0.01 0.00
-5.8: 0.18 0.05 0.00 0.04 0.01 0.00
-5.6: 0.16 0.05 0.00 0.03 0.01 0.00
-5.4: 0.04 0.01 0.00 0.01 0.00 0.00
-5.2: 0.04 0.01 0.00 0.00 0.00 0.00
-5.0: 0.23 0.10 0.00 0.00 0.03 0.01
-4.8: 0.58 0.25 0.00 0.01 0.08 0.02
-4.6: 0.86 0.38 0.01 0.01 0.10 0.03
-4.4: 0.86 0.40 0.01 0.01 0.09 0.04
-4.2: 0.81 0.40 0.01 0.01 0.08 0.03
-4.0: 0.62 0.30 0.01 0.01 0.06 0.02
-3.8: 0.64 0.29 0.01 0.01 0.05 0.04
-3.6: 0.79 0.36 0.01 0.01 0.06 0.05
-3.4: 0.71 0.33 0.01 0.01 0.04 0.06
-3.2: 0.83 0.42 0.01 0.01 0.04 0.06
-3.0: 1.02 0.52 0.02 0.01 0.04 0.09
-2.8: 1.02 0.48 0.01 0.01 0.04 0.13
-2.6: 1.11 0.49 0.01 0.01 0.04 0.17
-2.4: 0.95 0.38 0.01 0.01 0.03 0.17
-2.2: 0.88 0.37 0.01 0.01 0.03 0.15
-2.0: 0.49 0.16 0.00 0.01 0.02 0.12
-1.8: 0.52 0.11 0.00 0.02 0.02 0.15
-1.6: 0.65 0.15 0.00 0.04 0.04 0.16
-1.4: 0.41 0.09 0.00 0.03 0.03 0.10
-1.2: 0.53 0.12 0.00 0.04 0.06 0.08
-1.0: 0.22 0.05 0.00 0.02 0.02 0.03
-0.8: 0.38 0.09 0.00 0.04 0.04 0.06
-0.6: 0.24 0.06 0.00 0.03 0.03 0.03
-0.4: 0.34 0.09 0.00 0.06 0.04 0.02
-0.2: 0.18 0.05 0.00 0.03 0.02 0.02
0.0: 0.09 0.02 0.00 0.01 0.01 0.01
0.2: 0.01 0.00 0.00 0.00 0.00 0.00
1.6: 0.10 0.01 0.00 0.00 0.03 0.00
1.8: 0.33 0.03 0.00 0.01 0.10 0.01
2.0: 0.27 0.03 0.00 0.01 0.08 0.01
2.2: 0.29 0.03 0.00 0.01 0.09 0.01
2.4: 0.31 0.03 0.00 0.01 0.09 0.01
2.6: 0.16 0.02 0.00 0.01 0.04 0.01
2.8: 0.22 0.02 0.00 0.01 0.05 0.01
3.0: 0.28 0.02 0.01 0.01 0.07 0.01
3.2: 0.39 0.03 0.01 0.01 0.10 0.01
3.4: 0.29 0.02 0.01 0.01 0.08 0.01
3.6: 0.36 0.03 0.01 0.01 0.09 0.01
3.8: 0.37 0.03 0.01 0.01 0.09 0.01
4.0: 0.45 0.03 0.02 0.01 0.11 0.01
4.2: 0.47 0.04 0.03 0.01 0.10 0.01
4.4: 0.51 0.04 0.03 0.01 0.11 0.01
4.6: 0.48 0.04 0.04 0.01 0.10 0.01
4.8: 0.51 0.04 0.06 0.01 0.10 0.01
5.0: 0.47 0.03 0.07 0.01 0.09 0.01
5.2: 0.63 0.04 0.13 0.01 0.10 0.01
5.4: 0.64 0.04 0.17 0.01 0.08 0.01
5.6: 0.69 0.04 0.22 0.01 0.08 0.01
5.8: 0.85 0.05 0.29 0.01 0.09 0.01
6.0: 0.72 0.04 0.27 0.01 0.07 0.01
6.2: 0.72 0.04 0.28 0.01 0.07 0.02
6.4: 0.73 0.04 0.30 0.01 0.07 0.02
6.6: 0.60 0.03 0.22 0.01 0.07 0.01

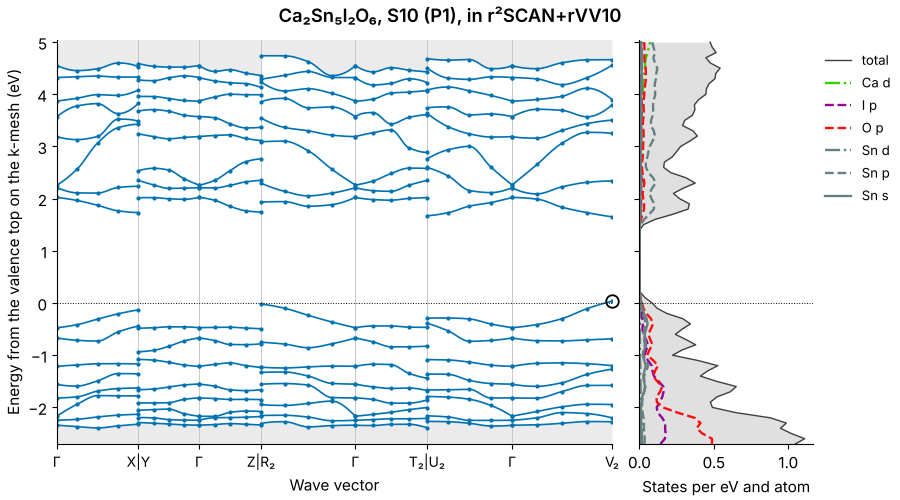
Bands and density of states of S10, in its cell of 15 atoms. The gap is 1.61 eV and indirect. The valence top lies at V₂ with most weight on O p, and the conduction bottom at k = (0.50, 0.33, 0.00) in the calculated cell's axes with most on Sn p. Dots are calculated levels and lines join them in order of energy; only 16 bands round the valence top were kept, and any others lie in the grey areas. A ring marks the valence top.

S173, an ordered state, has 60 atoms in the cell that was calculated.
Relaxed:
P21; a 7.154, b 15.126, c 14.209, α 90.0, β 101.0, γ 90.0
Ca 2a 0.743 0.763 0.884
Ca 2a 0.242 0.236 0.618
Ca 2a 0.593 0.151 0.793
Ca 2a 0.916 0.339 0.453
Sn 2a 0.397 0.685 0.708
Sn 2a 0.890 0.324 0.936
Sn 2a 0.891 0.673 0.664
Sn 2a 0.786 0.321 0.689
Sn 2a 0.282 0.662 0.934
Sn 2a 0.388 0.326 0.883
Sn 2a 0.629 0.848 0.606
Sn 2a 0.121 0.148 0.855
Sn 2a 0.196 0.855 0.821
Sn 2a 0.312 0.663 0.464
I 2a 0.236 0.028 0.620
I 2a 0.711 0.968 0.881
I 2a 0.712 0.563 0.893
I 2a 0.217 0.438 0.625
O 2a 0.876 0.230 0.807
O 2a 0.684 0.749 0.719
O 2a 0.379 0.734 0.063
O 2a 0.182 0.262 0.951
O 2a 0.110 0.773 0.699
O 2a 0.915 0.250 0.590
O 2a 0.413 0.755 0.848
O 2a 0.305 0.222 0.784
O 2a 0.073 0.770 0.915
O 2a 0.572 0.221 0.645
O 2a 0.381 0.771 0.569
O 2a 0.199 0.257 0.455
Ca has 5 or 6 I/O at 2.30–3.29 Å; Sn has 3 to 5 I/O at 2.10–3.62 Å (uncounted ones from 3.56).
By those neighbours, the Ca polyhedra share corners, edges and faces with one another and form chains; the Sn polyhedra share corners and edges with one another and form sheets. All the bonds between cations and anions together form a three-dimensional network.
Volume 25.15 Å³/atom. Energy +30.7 meV/atom above DFT's lowest, where the learned potential had +27.1 above its own lowest of these.
On the final k-mesh, 4×2×2, the largest force is 0.031 eV/Å.
The gap is 2.21 eV, and the smallest direct one 2.35 eV.
The valence top lies at k = (0.500, 0.000, 0.000) in the calculated cell's axes, and is, by the weights at the k-mesh's own edge, 32% O p, 31% I p, 19% Sn s and 15% Sn p. Its inverse masses along x, y and z are 1.09, 0.70 and 0.34 per electron mass.
The conduction bottom lies at k = (0.250, 0.500, 0.000) in the calculated cell's axes, and is, by the weights at the k-mesh's own edge, 66% Sn p, 8% O p, 6% O s, 5% Sn d and 4% I p. Its inverse masses along x, y and z are 0.93, 1.49 and 0.32 per electron mass.
The relaxation and the bands in r²SCAN+rVV10 took 19125 s on 16 CPU cores (AMD EPYC).
In our DFT code, on that code's own k-mesh, r²SCAN without rVV10 gives a gap of 2.43 eV and the hybrid with 19.4% exact exchange 3.50 eV. That share is 1/ε∞, with ε∞ = 5.16 from r²SCAN's linear response for S1, since this one's own ε∞ wasn't calculated. Adding the shift gives 3.28 eV.

S2, an ordered state, has 30 atoms in the cell that was calculated.
Its relaxation, from the learned potential's structure, with the volume in Å³/atom, the pressure in GPa, the largest force in eV/Å and the energy in meV/atom above the last step's:
23.895 +0.67 0.304 +0.99
24.375 +0.32 0.306 +1.03
24.120 -0.01 0.021 0.00
Relaxed:
P-1; a 8.336, b 9.403, c 10.291, α 93.1, β 96.4, γ 114.7
Ca 2i 0.101 0.571 0.358
Ca 1h 0.500 0.500 0.500
Ca 1c 0.000 0.500 0.000
Sn 2i 0.758 0.644 0.214
Sn 2i 0.996 0.810 0.568
Sn 2i 0.675 0.275 0.252
Sn 2i 0.543 0.229 0.880
Sn 2i 0.710 0.654 0.809
I 2i 0.855 0.129 0.931
I 2i 0.464 0.169 0.583
O 2i 0.855 0.475 0.175
O 2i 0.132 0.659 0.585
O 2i 0.222 0.384 0.375
O 2i 0.939 0.717 0.376
O 2i 0.564 0.444 0.295
O 2i 0.738 0.445 0.851
Ca has 6 or 7 I/O at 2.25–3.38 Å; Sn has 3 I/O at 2.00–3.12 Å.
By those neighbours, the Ca polyhedra share edges with one another and form sheets; the Sn polyhedra share corners and edges with one another and form chains. All the bonds between cations and anions together form sheets.

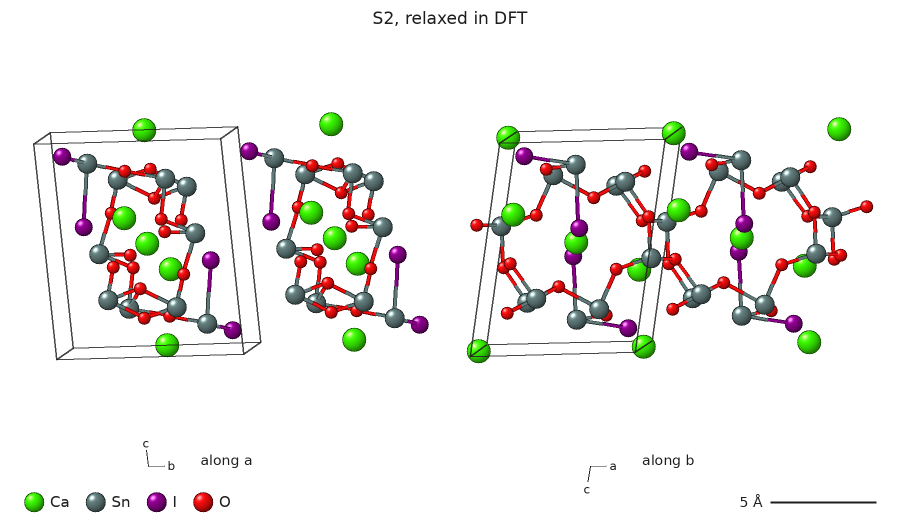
S2, relaxed in DFT, seen along a (left) and along b (right), with its conventional cell outlined. The bonds of Ca are left out.

Volume 24.12 Å³/atom. Energy +3.2 meV/atom above DFT's lowest, where the learned potential had +2.8 above its own lowest of these.
On the final k-mesh, 3×3×3, the largest force is 0.033 eV/Å.
The gap is 1.99 eV, and the smallest direct one 2.05 eV.
The valence top lies at Y, and is, by the weights at the k-mesh's own edge, 32% O p, 26% Sn s, 23% I p and 17% Sn p. Its inverse masses along x, y and z are 0.92, 0.47 and 0.17 per electron mass.
The conduction bottom lies at Γ, and is, by the weights at the k-mesh's own edge, 51% Sn p, 18% O p, 10% I p, 7% Sn d and 3% Ca d. Its inverse masses along x, y and z are 0.40, 0.44 and 0.90 per electron mass.
The relaxation and the bands in r²SCAN+rVV10 took 7033 s on 16 CPU cores (Intel(R) Xeon(R) Processor @ 2.80GHz).
In our DFT code, on that code's own k-mesh, r²SCAN without rVV10 gives a gap of 2.03 eV and the hybrid with 19.4% exact exchange 2.99 eV. That share is 1/ε∞, with ε∞ = 5.16 from r²SCAN's linear response for S1, since this one's own ε∞ wasn't calculated. Adding the shift gives 2.95 eV.
The bands nearest the valence top, in eV from it:
Γ: -1.13 -0.80 -0.71 -0.61 -0.45 -0.23 -0.14 -0.08 2.01 2.34 2.51 3.05 3.29 3.36 3.48 3.60
X: -0.98 -0.87 -0.78 -0.65 -0.53 -0.22 -0.14 -0.08 2.07 2.64 2.87 3.00 3.04 3.32 3.67 3.77
Y: -0.86 -0.77 -0.56 -0.51 -0.42 -0.29 -0.21 0.02 2.08 2.33 2.64 2.72 3.07 3.19 3.47 3.69
Z: -1.22 -0.93 -0.88 -0.63 -0.63 -0.41 -0.29 -0.18 2.12 2.29 3.18 3.21 3.37 3.48 3.50 3.69
R_2: -1.04 -0.99 -0.79 -0.69 -0.57 -0.52 -0.26 -0.21 2.43 2.60 3.12 3.18 3.29 3.47 3.56 3.64
T_2: -1.22 -0.95 -0.79 -0.61 -0.57 -0.41 -0.37 -0.13 2.11 2.31 2.98 3.16 3.27 3.45 3.62 3.63
U_2: -1.05 -0.94 -0.94 -0.75 -0.61 -0.41 -0.34 -0.18 2.43 2.85 2.98 3.11 3.29 3.52 3.67 3.70
V_2: -0.83 -0.83 -0.54 -0.48 -0.44 -0.24 -0.22 0.00 2.33 2.37 2.62 2.85 3.11 3.29 3.67 3.73
0.5 of the way from Γ to X: -1.01 -0.87 -0.72 -0.64 -0.49 -0.22 -0.14 -0.08 2.07 2.52 2.62 3.04 3.12 3.23 3.69 3.73
0.5 of the way from Y to Γ: -0.93 -0.78 -0.70 -0.56 -0.43 -0.23 -0.18 -0.02 2.04 2.33 2.56 2.90 3.16 3.26 3.49 3.64
0.5 of the way from Γ to Z: -0.97 -0.84 -0.73 -0.64 -0.52 -0.40 -0.21 -0.16 2.06 2.32 2.80 3.13 3.29 3.36 3.55 3.74
0.5 of the way from R_2 to Γ: -1.02 -0.84 -0.75 -0.65 -0.52 -0.34 -0.24 -0.21 2.15 2.61 2.83 3.07 3.17 3.38 3.48 3.68
0.5 of the way from Γ to T_2: -1.10 -0.85 -0.65 -0.63 -0.51 -0.33 -0.23 -0.19 2.07 2.30 2.79 3.10 3.12 3.42 3.58 3.65
0.5 of the way from U_2 to Γ: -1.01 -0.86 -0.77 -0.65 -0.54 -0.42 -0.21 -0.19 2.19 2.58 2.90 3.02 3.28 3.42 3.52 3.69
0.5 of the way from Γ to V_2: -0.99 -0.78 -0.73 -0.55 -0.42 -0.22 -0.20 -0.03 2.17 2.40 2.68 2.89 3.03 3.33 3.62 3.67
The density of states per eV and atom, smeared by 0.1 eV, against the energy in eV from the valence top. An orbital's share counts only what lies in the atoms' spheres. Energies with no states are left out. Columns: total, O p, Ca d, Sn s, Sn p, I p.
-7.8: 0.09 0.03 0.00 0.03 0.00 0.00
-7.6: 0.33 0.09 0.00 0.10 0.01 0.00
-7.4: 0.36 0.10 0.00 0.10 0.01 0.00
-7.2: 0.22 0.06 0.00 0.06 0.01 0.00
-7.0: 0.25 0.08 0.00 0.07 0.01 0.00
-6.8: 0.34 0.10 0.00 0.09 0.01 0.00
-6.6: 0.14 0.04 0.00 0.03 0.00 0.00
-6.4: 0.37 0.09 0.00 0.09 0.01 0.01
-6.2: 0.31 0.08 0.00 0.08 0.01 0.00
-6.0: 0.29 0.08 0.00 0.07 0.01 0.00
-5.8: 0.41 0.11 0.00 0.09 0.01 0.00
-5.6: 0.21 0.06 0.00 0.05 0.01 0.00
-5.4: 0.01 0.00 0.00 0.00 0.00 0.00
-4.8: 0.07 0.03 0.00 0.00 0.01 0.00
-4.6: 0.42 0.19 0.00 0.00 0.05 0.01
-4.4: 0.54 0.26 0.01 0.01 0.07 0.01
-4.2: 0.45 0.21 0.00 0.01 0.05 0.01
-4.0: 0.66 0.30 0.01 0.01 0.06 0.03
-3.8: 0.73 0.35 0.01 0.01 0.07 0.03
-3.6: 0.88 0.43 0.01 0.01 0.08 0.03
-3.4: 1.01 0.50 0.01 0.01 0.08 0.05
-3.2: 0.88 0.43 0.01 0.01 0.06 0.05
-3.0: 0.71 0.34 0.01 0.01 0.04 0.05
-2.8: 0.60 0.27 0.01 0.01 0.03 0.06
-2.6: 0.97 0.45 0.01 0.01 0.04 0.11
-2.4: 1.15 0.54 0.02 0.01 0.04 0.14
-2.2: 1.01 0.44 0.01 0.01 0.03 0.16
-2.0: 1.03 0.41 0.01 0.01 0.03 0.19
-1.8: 0.85 0.30 0.01 0.01 0.02 0.19
-1.6: 0.59 0.15 0.00 0.01 0.02 0.17
-1.4: 0.54 0.11 0.00 0.01 0.02 0.18
-1.2: 0.29 0.05 0.00 0.01 0.02 0.09
-1.0: 0.31 0.08 0.00 0.03 0.03 0.05
-0.8: 0.57 0.15 0.00 0.06 0.06 0.07
-0.6: 0.60 0.16 0.00 0.07 0.07 0.06
-0.4: 0.46 0.12 0.00 0.06 0.05 0.05
-0.2: 0.52 0.13 0.00 0.08 0.07 0.04
0.0: 0.15 0.03 0.00 0.02 0.02 0.02
0.2: 0.01 0.00 0.00 0.00 0.00 0.00
2.0: 0.09 0.01 0.00 0.00 0.02 0.00
2.2: 0.20 0.02 0.00 0.00 0.05 0.01
2.4: 0.22 0.02 0.00 0.00 0.06 0.01
2.6: 0.21 0.01 0.00 0.01 0.06 0.01
2.8: 0.22 0.01 0.00 0.01 0.06 0.01
3.0: 0.36 0.02 0.00 0.01 0.10 0.02
3.2: 0.37 0.03 0.01 0.01 0.10 0.02
3.4: 0.37 0.03 0.01 0.01 0.09 0.01
3.6: 0.45 0.04 0.01 0.01 0.11 0.01
3.8: 0.32 0.02 0.01 0.01 0.08 0.01
4.0: 0.43 0.03 0.01 0.01 0.10 0.01
4.2: 0.45 0.03 0.02 0.01 0.11 0.01
4.4: 0.37 0.03 0.02 0.01 0.09 0.01
4.6: 0.35 0.03 0.02 0.01 0.08 0.01
4.8: 0.43 0.03 0.03 0.01 0.09 0.01
5.0: 0.51 0.04 0.06 0.01 0.09 0.01
5.2: 0.61 0.04 0.08 0.01 0.11 0.01
5.4: 0.66 0.04 0.11 0.02 0.11 0.01
5.6: 0.63 0.04 0.12 0.01 0.10 0.01
5.8: 0.66 0.04 0.14 0.01 0.10 0.01
6.0: 0.64 0.04 0.17 0.01 0.08 0.01
6.2: 0.74 0.04 0.24 0.01 0.09 0.01
6.4: 0.88 0.05 0.32 0.01 0.10 0.01
6.6: 0.69 0.04 0.25 0.01 0.08 0.01

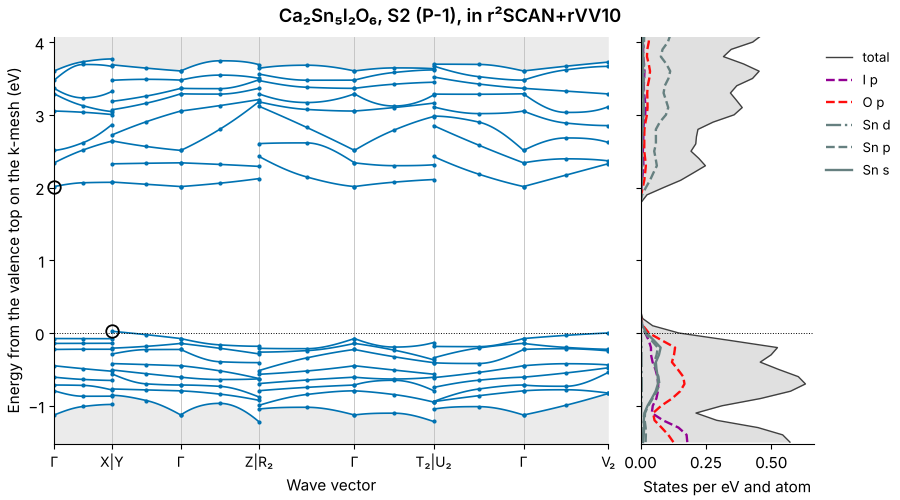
Bands and density of states of S2, in its cell of 30 atoms. The gap is 1.99 eV and indirect. The valence top lies at Y with most weight on O p, and the conduction bottom at Γ with most on Sn p. Dots are calculated levels and lines join them in order of energy; only 16 bands round the valence top were kept, and any others lie in the grey areas. Rings mark the band edges.

S233, an ordered state, has 30 atoms in the cell that was calculated.
Relaxed:
P-1; a 5.653, b 9.773, c 11.540, α 90.6, β 90.2, γ 90.0
Ca 2i 0.248 0.917 0.455
Ca 2i 0.751 0.415 0.454
Sn 2i 0.259 0.262 0.954
Sn 2i 0.751 0.084 0.269
Sn 2i 0.249 0.247 0.299
Sn 2i 0.252 0.252 0.691
Sn 2i 0.247 0.576 0.269
I 2i 0.750 0.099 0.895
I 2i 0.252 0.572 0.889
O 2i 0.362 0.074 0.614
O 2i 0.932 0.285 0.614
O 2i 0.962 0.895 0.612
O 2i 0.571 0.214 0.388
O 2i 0.858 0.575 0.610
O 2i 0.461 0.393 0.612
Ca has 6 O at 2.33–2.47 Å; Sn has 3 or 4 I/O at 2.04–3.67 Å (uncounted ones from 3.65).
By those neighbours, the Ca polyhedra share edges with one another and form sheets; the Sn polyhedra share corners and edges with one another and form chains and sheets. All the bonds between cations and anions together form chains and sheets.
Volume 21.25 Å³/atom. Energy +33.0 meV/atom above DFT's lowest, where the learned potential had +29.4 above its own lowest of these.
On the final k-mesh, 4×3×2, the largest force is 0.025 eV/Å.
The gap is 1.55 eV, and the smallest direct one 1.58 eV.
The valence top lies at Z, and is, by the weights at the k-mesh's own edge, 30% Sn s, 30% O p, 24% Sn p and 12% I p. Its inverse masses along x, y and z are 1.06, 0.51 and 0.88 per electron mass.
The conduction bottom lies at Γ, and is, by the weights at the k-mesh's own edge, 58% Sn p, 19% I p, 9% O p, 6% Sn d and 5% I d. Its inverse masses along x, y and z are 1.43, 1.03 and 0.24 per electron mass.
The relaxation and the bands in r²SCAN+rVV10 took 8271 s on 16 CPU cores (Intel(R) Xeon(R) Processor).
In our DFT code, on that code's own k-mesh, r²SCAN without rVV10 gives a gap of 1.57 eV and the hybrid with 19.4% exact exchange 2.47 eV. That share is 1/ε∞, with ε∞ = 5.16 from r²SCAN's linear response for S1, since this one's own ε∞ wasn't calculated. Adding the shift gives 2.44 eV.

S25, an ordered state, has 30 atoms in the cell that was calculated.
Relaxed:
P-1; a 8.513, b 9.411, c 10.367, α 64.9, β 89.3, γ 67.7
Ca 2i 0.430 0.417 0.378
Ca 1g 0.000 0.500 0.500
Ca 1e 0.500 0.500 0.000
Sn 2i 0.864 0.262 0.321
Sn 2i 0.832 0.203 0.665
Sn 2i 0.622 0.674 0.238
Sn 2i 0.749 0.786 0.802
Sn 2i 0.948 0.376 0.896
I 2i 0.711 0.869 0.459
I 2i 0.702 0.125 0.024
O 2i 0.618 0.462 0.215
O 2i 0.560 0.337 0.627
O 2i 0.133 0.603 0.302
O 2i 0.819 0.394 0.447
O 2i 0.006 0.393 0.197
O 2i 0.697 0.573 0.857
Ca has 6 I/O at 2.28–3.25 Å (uncounted ones from 3.27); Sn has 3 I/O at 2.06–3.29 Å (uncounted ones from 2.52).
By those neighbours, the Ca polyhedra share edges with one another and form sheets; the Sn polyhedra share corners and edges with one another and form chains. All the bonds between cations and anions together form sheets.
Volume 22.82 Å³/atom. Energy +17.0 meV/atom above DFT's lowest, where the learned potential had +15.1 above its own lowest of these.
On the final k-mesh, 3×3×3, the largest force is 0.022 eV/Å.
The gap is 1.97 eV, and the smallest direct one 2.14 eV.
The valence top lies at Γ, and is, by the weights at the k-mesh's own edge, 36% O p, 25% Sn s, 19% Sn p and 16% I p. Its inverse masses along x, y and z are 0.82, 0.53 and 0.71 per electron mass.
The conduction bottom lies at k = (0.333, 0.333, 0.000) in the calculated cell's axes, and is, by the weights at the k-mesh's own edge, 59% Sn p, 16% O p, 5% Sn d, 4% I p and 4% O s. Its inverse masses along x, y and z are 1.14, 1.04 and 2.35 per electron mass.
The relaxation and the bands in r²SCAN+rVV10 took 5262 s on 16 CPU cores (Intel(R) Xeon(R) Processor).
In our DFT code, on that code's own k-mesh, r²SCAN without rVV10 gives a gap of 2.04 eV and the hybrid with 19.4% exact exchange 3.02 eV. That share is 1/ε∞, with ε∞ = 5.16 from r²SCAN's linear response for S1, since this one's own ε∞ wasn't calculated. Adding the shift gives 2.94 eV.

S3, an ordered state, has 30 atoms in the cell that was calculated.
Its relaxation, from the learned potential's structure, with the volume in Å³/atom, the pressure in GPa, the largest force in eV/Å and the energy in meV/atom above the last step's:
23.497 +0.68 0.333 +1.10
23.970 +0.49 0.311 +1.21
23.680 -0.01 0.046 +0.19
23.610 -0.04 0.070 +0.19
23.617 +0.12 0.023 +0.02
23.745 -0.25 0.026 +0.07
23.631 -0.03 0.027 0.00
Relaxed:
P-1; a 8.340, b 8.920, c 10.209, α 70.3, β 83.4, γ 84.3
Ca 2i 0.071 0.919 0.669
Ca 1f 0.500 0.000 0.500
Ca 1a 0.000 0.000 0.000
Sn 2i 0.699 0.828 0.845
Sn 2i 0.870 0.687 0.536
Sn 2i 0.763 0.208 0.678
Sn 2i 0.663 0.305 0.022
Sn 2i 0.643 0.869 0.235
I 2i 0.601 0.355 0.309
I 2i 0.981 0.633 0.122
O 2i 0.862 0.999 0.825
O 2i 0.066 0.844 0.466
O 2i 0.270 0.111 0.588
O 2i 0.852 0.766 0.703
O 2i 0.586 0.031 0.694
O 2i 0.763 0.082 0.125
Ca has 6 or 7 I/O at 2.24–3.45 Å; Sn has 3 I/O at 2.00–3.17 Å.
By those neighbours, the Ca polyhedra share edges with one another and form sheets; the Sn polyhedra share corners and edges with one another and form chains. All the bonds between cations and anions together form sheets.

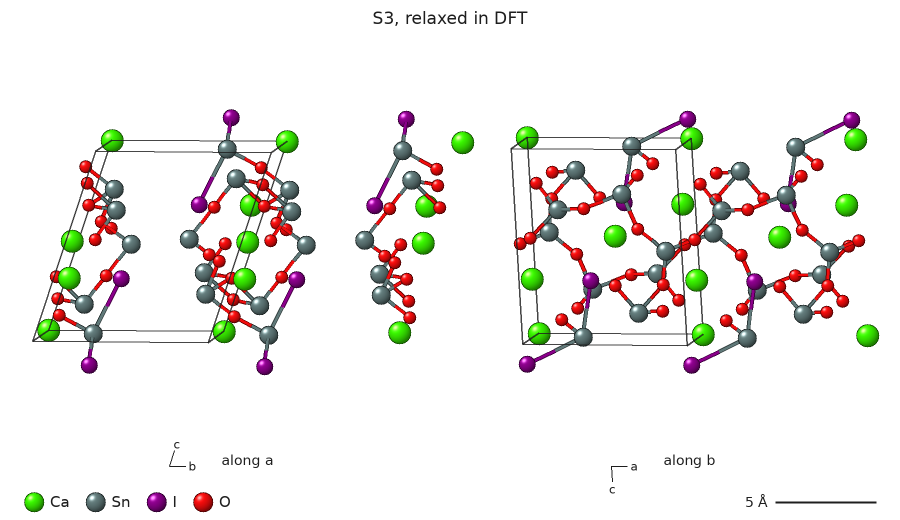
S3, relaxed in DFT, seen along a (left) and along b (right), with its conventional cell outlined. The bonds of Ca are left out.

Volume 23.63 Å³/atom. Energy +4.5 meV/atom above DFT's lowest, where the learned potential had +5.4 above its own lowest of these.
On the final k-mesh, 3×3×3, the largest force is 0.025 eV/Å.
The gap is 1.75 eV, and the smallest direct one 1.78 eV.
The valence top lies at V, and is, by the weights at the k-mesh's own edge, 38% O p, 25% Sn s, 19% Sn p and 13% I p. Its inverse masses along x, y and z are 1.06, 0.23 and 0.84 per electron mass.
The conduction bottom lies at 0.5 of the way from Γ to V, and is, by the weights at the k-mesh's own edge, 57% Sn p, 20% O p, 6% Sn d and 5% I p. Its inverse masses along x, y and z are 0.50, 0.61 and 2.13 per electron mass.
The relaxation and the bands in r²SCAN+rVV10 took 6891 s on 16 CPU cores (AMD EPYC).
In our DFT code, on that code's own k-mesh, r²SCAN without rVV10 gives a gap of 1.79 eV and the hybrid with 19.4% exact exchange 2.74 eV. That share is 1/ε∞, with ε∞ = 5.16 from r²SCAN's linear response for S1, since this one's own ε∞ wasn't calculated. Adding the shift gives 2.70 eV.
The bands nearest the valence top, in eV from it:
Γ: -1.18 -0.84 -0.73 -0.68 -0.67 -0.37 -0.27 -0.01 1.85 2.17 2.29 2.87 2.94 3.47 3.50 3.64
X: -1.07 -0.88 -0.76 -0.66 -0.51 -0.31 -0.25 -0.23 1.94 2.03 2.55 2.63 3.01 3.02 3.46 3.59
Y: -1.26 -1.07 -1.00 -0.87 -0.77 -0.23 -0.18 -0.03 1.81 2.23 2.68 2.94 2.99 3.49 3.57 3.65
Z: -1.15 -1.03 -0.89 -0.68 -0.47 -0.41 -0.30 -0.07 1.96 2.40 2.57 2.85 2.90 3.48 3.58 3.74
R: -1.17 -1.09 -0.99 -0.87 -0.77 -0.43 -0.28 -0.14 2.24 2.51 2.69 2.77 3.16 3.33 3.62 3.69
T: -1.19 -1.11 -1.01 -0.91 -0.62 -0.46 -0.29 -0.06 2.17 2.60 2.64 2.83 3.17 3.49 3.54 3.63
U: -1.11 -0.99 -0.79 -0.65 -0.62 -0.30 -0.29 -0.10 2.15 2.27 2.71 2.78 2.90 3.17 3.53 3.77
V: -1.32 -1.14 -0.91 -0.91 -0.71 -0.46 -0.38 0.05 1.83 2.20 2.54 2.77 3.16 3.25 3.54 3.74
0.5 of the way from Γ to X: -1.04 -0.92 -0.76 -0.70 -0.45 -0.36 -0.33 -0.10 1.89 2.11 2.38 2.79 2.96 3.27 3.50 3.60
0.5 of the way from Y to Γ: -1.24 -0.99 -0.86 -0.70 -0.57 -0.40 -0.30 -0.01 1.82 2.19 2.60 2.81 2.99 3.46 3.54 3.60
0.5 of the way from Γ to Z: -1.14 -0.90 -0.84 -0.73 -0.54 -0.39 -0.28 -0.04 1.95 2.27 2.39 2.81 2.93 3.43 3.60 3.69
0.5 of the way from R to Γ: -1.14 -0.97 -0.81 -0.78 -0.57 -0.44 -0.38 -0.05 2.01 2.34 2.70 2.85 3.12 3.22 3.29 3.74
0.5 of the way from Γ to T: -1.22 -1.06 -0.81 -0.69 -0.59 -0.48 -0.36 -0.03 1.98 2.37 2.65 2.82 3.07 3.30 3.51 3.58
0.5 of the way from U to Γ: -0.98 -0.96 -0.79 -0.72 -0.55 -0.36 -0.28 -0.07 2.03 2.20 2.44 2.82 2.98 3.17 3.48 3.72
0.5 of the way from Γ to V: -1.12 -0.91 -0.90 -0.69 -0.65 -0.44 -0.19 -0.14 1.80 2.23 2.62 2.78 3.07 3.24 3.39 3.79
The density of states per eV and atom, smeared by 0.1 eV, against the energy in eV from the valence top. An orbital's share counts only what lies in the atoms' spheres. Energies with no states are left out. Columns: total, O p, Ca d, Sn s, Sn p, I p.
-8.0: 0.02 0.01 0.00 0.01 0.00 0.00
-7.8: 0.26 0.07 0.00 0.08 0.01 0.00
-7.6: 0.34 0.10 0.00 0.10 0.01 0.00
-7.4: 0.29 0.09 0.00 0.08 0.01 0.00
-7.2: 0.17 0.05 0.00 0.05 0.01 0.00
-7.0: 0.33 0.10 0.00 0.09 0.01 0.00
-6.8: 0.25 0.07 0.00 0.06 0.01 0.00
-6.6: 0.27 0.07 0.00 0.07 0.01 0.00
-6.4: 0.37 0.09 0.00 0.09 0.01 0.00
-6.2: 0.28 0.07 0.00 0.07 0.01 0.00
-6.0: 0.30 0.08 0.00 0.07 0.01 0.00
-5.8: 0.34 0.10 0.00 0.08 0.01 0.00
-5.6: 0.12 0.04 0.00 0.02 0.00 0.00
-5.0: 0.01 0.00 0.00 0.00 0.00 0.00
-4.8: 0.21 0.10 0.00 0.00 0.03 0.00
-4.6: 0.52 0.25 0.00 0.00 0.07 0.01
-4.4: 0.51 0.24 0.00 0.01 0.06 0.01
-4.2: 0.49 0.22 0.00 0.01 0.05 0.02
-4.0: 0.71 0.33 0.01 0.01 0.07 0.03
-3.8: 0.80 0.38 0.01 0.01 0.07 0.03
-3.6: 1.02 0.51 0.01 0.01 0.08 0.04
-3.4: 0.92 0.45 0.01 0.01 0.07 0.04
-3.2: 0.71 0.35 0.01 0.01 0.05 0.04
-3.0: 0.71 0.34 0.01 0.01 0.04 0.06
-2.8: 0.75 0.32 0.01 0.01 0.03 0.10
-2.6: 1.16 0.55 0.02 0.01 0.04 0.14
-2.4: 1.04 0.48 0.01 0.01 0.03 0.14
-2.2: 0.95 0.40 0.01 0.01 0.03 0.16
-2.0: 0.88 0.33 0.01 0.01 0.02 0.19
-1.8: 0.72 0.23 0.01 0.01 0.02 0.18
-1.6: 0.72 0.19 0.01 0.01 0.03 0.19
-1.4: 0.47 0.10 0.00 0.01 0.02 0.15
-1.2: 0.29 0.07 0.00 0.02 0.02 0.05
-1.0: 0.52 0.13 0.00 0.04 0.05 0.08
-0.8: 0.58 0.14 0.00 0.06 0.06 0.08
-0.6: 0.32 0.08 0.00 0.04 0.04 0.03
-0.4: 0.44 0.10 0.00 0.06 0.05 0.06
-0.2: 0.34 0.08 0.00 0.05 0.04 0.03
0.0: 0.20 0.06 0.00 0.03 0.03 0.01
0.2: 0.01 0.00 0.00 0.00 0.00 0.00
1.6: 0.01 0.00 0.00 0.00 0.00 0.00
1.8: 0.08 0.01 0.00 0.00 0.02 0.00
2.0: 0.19 0.02 0.00 0.00 0.05 0.01
2.2: 0.21 0.02 0.00 0.01 0.06 0.01
2.4: 0.22 0.02 0.00 0.01 0.06 0.01
2.6: 0.25 0.01 0.00 0.01 0.07 0.01
2.8: 0.35 0.02 0.00 0.01 0.09 0.02
3.0: 0.29 0.02 0.00 0.01 0.07 0.01
3.2: 0.25 0.02 0.00 0.01 0.06 0.01
3.4: 0.33 0.03 0.01 0.01 0.08 0.01
3.6: 0.38 0.03 0.01 0.01 0.09 0.01
3.8: 0.43 0.04 0.01 0.01 0.11 0.02
4.0: 0.40 0.03 0.01 0.01 0.10 0.01
4.2: 0.43 0.03 0.01 0.01 0.10 0.01
4.4: 0.44 0.03 0.02 0.01 0.11 0.01
4.6: 0.41 0.03 0.03 0.01 0.09 0.01
4.8: 0.52 0.04 0.05 0.01 0.11 0.01
5.0: 0.50 0.04 0.06 0.01 0.09 0.01
5.2: 0.55 0.04 0.09 0.01 0.08 0.01
5.4: 0.62 0.04 0.12 0.01 0.09 0.01
5.6: 0.64 0.04 0.13 0.01 0.09 0.01
5.8: 0.67 0.04 0.16 0.01 0.09 0.01
6.0: 0.77 0.04 0.22 0.01 0.10 0.01
6.2: 0.74 0.04 0.25 0.01 0.09 0.01
6.4: 0.74 0.05 0.27 0.01 0.09 0.01
6.6: 0.60 0.04 0.20 0.01 0.08 0.01

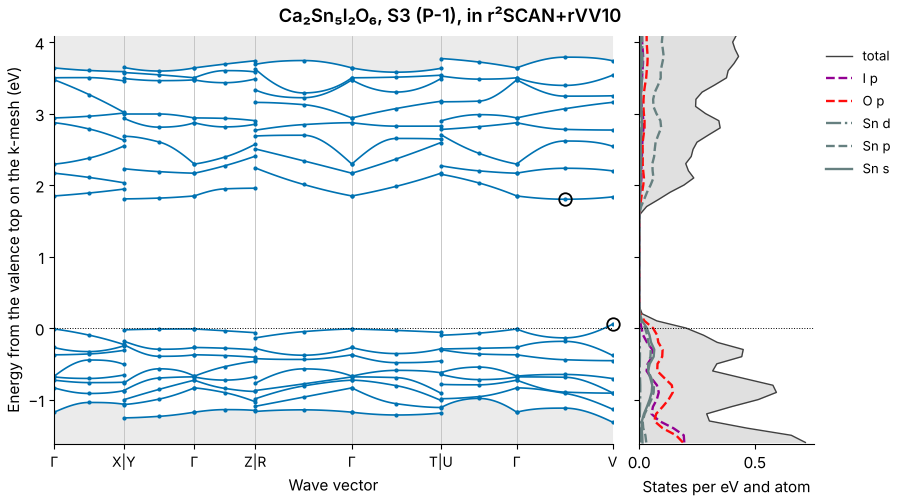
Bands and density of states of S3, in its cell of 30 atoms. The gap is 1.75 eV and indirect. The valence top lies at V with most weight on O p, and the conduction bottom between Γ and V with most on Sn p. Dots are calculated levels and lines join them in order of energy; only 16 bands round the valence top were kept, and any others lie in the grey areas. Rings mark the band edges.

S36, an ordered state, has 30 atoms in the cell that was calculated.
Its relaxation, from the learned potential's structure, with the volume in Å³/atom, the pressure in GPa, the largest force in eV/Å and the energy in meV/atom above the last step's:
19.649 +1.47 0.352 +6.28
19.987 +0.69 0.385 +5.83
19.963 +0.21 0.117 +2.85
20.101 -0.54 0.113 +3.05
19.928 +0.15 0.042 +2.47
20.005 -0.05 0.018 +2.40
20.005 -0.17 0.127 +0.55
19.667 +0.49 0.174 +2.06
19.952 +0.04 0.035 +0.07
19.956 +0.09 0.013 0.00
20.019 -0.53 0.045 +0.01
19.965 -0.13 0.013 -0.01
19.958 +0.79 0.021 -0.01
19.969 +0.01 0.022 0.00
Relaxed:
P21/m; a 4.018, b 13.150, c 11.339, α 90.0, β 90.0, γ 90.0
Ca 4f 0.749 0.917 0.081
Sn 4f 0.246 0.090 0.571
Sn 4f 0.245 0.067 0.259
Sn 2e 0.483 0.250 0.392
I 2e 0.752 0.250 0.080
I 2e 0.764 0.250 0.752
O 4f 0.249 0.002 0.098
O 4f 0.751 0.021 0.574
O 4f 0.750 0.503 0.274
Ca has 8 I/O at 2.30–3.56 Å; Sn has 2 or 4 I/O at 2.01–4.24 Å (uncounted ones from 3.53).
By those neighbours, the Ca polyhedra share edges and faces with one another and form sheets; the Sn polyhedra share corners and edges with one another and form isolated groups and chains. All the bonds between cations and anions together form a three-dimensional network.

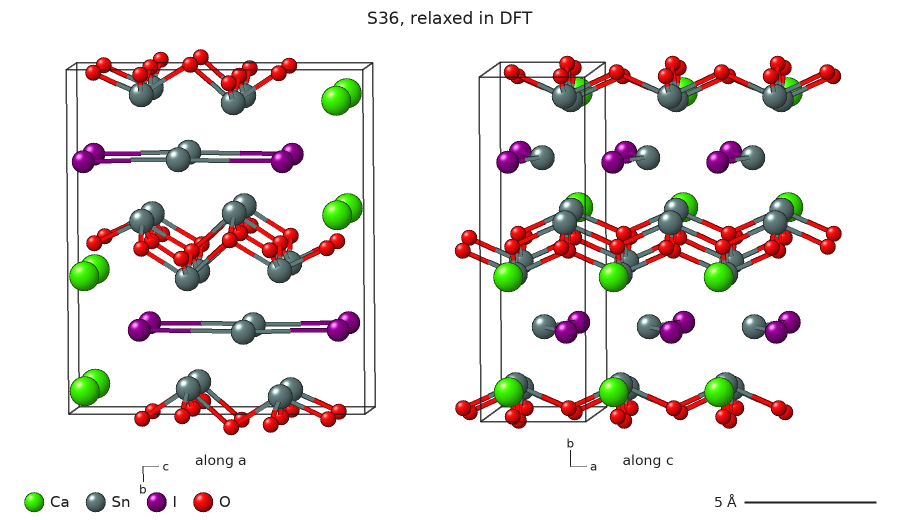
S36, relaxed in DFT, seen along a (left) and along c (right), with its conventional cell outlined. The bonds of Ca are left out.

Volume 19.97 Å³/atom. Energy +4.3 meV/atom above DFT's lowest, where the learned potential had +16.5 above its own lowest of these.
On the final k-mesh, 6×2×2, the largest force is 0.028 eV/Å.
The gap is 0.73 eV, and the smallest direct one 1.50 eV.
The valence top lies at B, and is, by the weights at the k-mesh's own edge, 36% O p, 30% Sn s, 21% Sn p, 6% I p and 3% Sn d. Its inverse masses along x, y and z are 1.39, 0.66 and 0.13 per electron mass.
The conduction bottom lies at 0.5 of the way from Y_2 to Γ, and is, by the weights at the k-mesh's own edge, 32% Sn p, 29% Sn s, 24% O p, 5% I p and 4% O s. Its inverse masses along x, y and z are 2.23, 2.30 and 1.33 per electron mass.
The relaxation and the bands in r²SCAN+rVV10 took 14920 s on 16 CPU cores (Intel(R) Xeon(R) Processor).
In our DFT code, on that code's own k-mesh, r²SCAN without rVV10 gives a gap of 0.75 eV and the hybrid with 19.4% exact exchange 1.48 eV. That share is 1/ε∞, with ε∞ = 5.16 from r²SCAN's linear response for S1, since this one's own ε∞ wasn't calculated. Adding the shift gives 1.46 eV.
The bands nearest the valence top, in eV from it:
Γ: -1.64 -1.58 -1.50 -1.23 -1.04 -1.02 -0.78 -0.05 1.76 1.80 1.90 2.18 2.31 2.61 2.92 3.52
Z: -1.61 -1.61 -1.26 -1.26 -1.02 -1.02 -0.39 -0.39 1.71 1.71 2.11 2.11 2.48 2.48 3.17 3.17
D: -1.91 -1.91 -1.60 -1.60 -1.14 -1.14 -0.24 -0.24 1.74 1.74 2.13 2.13 2.60 2.60 3.30 3.30
B: -1.95 -1.92 -1.64 -1.57 -1.00 -0.91 -0.90 0.00 1.72 1.73 1.95 2.26 2.40 2.79 3.28 3.40
A: -2.38 -2.35 -2.30 -2.16 -1.52 -1.47 -1.31 -1.31 0.93 1.03 1.05 1.43 1.55 1.99 2.47 2.77
E: -2.33 -2.33 -2.25 -2.25 -1.51 -1.51 -1.33 -1.33 0.92 0.92 1.26 1.26 1.80 1.80 2.91 2.91
C_2: -2.37 -2.37 -2.12 -2.12 -1.93 -1.93 -1.32 -1.32 0.87 0.87 1.23 1.23 2.05 2.05 2.72 2.72
Y_2: -2.35 -2.32 -2.20 -2.04 -1.95 -1.92 -1.35 -1.33 0.79 0.91 1.14 1.35 1.93 2.34 2.56 2.76
0.5 of the way from Γ to Z: -1.64 -1.59 -1.33 -1.23 -1.07 -0.88 -0.80 -0.12 1.70 1.81 1.92 2.26 2.31 2.58 2.98 3.40
0.5 of the way from Z to D: -1.62 -1.62 -1.50 -1.50 -1.13 -1.13 -0.29 -0.29 1.73 1.73 2.13 2.13 2.54 2.54 3.20 3.20
0.5 of the way from D to B: -1.94 -1.86 -1.63 -1.58 -1.18 -0.98 -0.58 -0.04 1.68 1.86 1.89 2.33 2.39 2.75 3.27 3.39
0.5 of the way from B to Γ: -1.87 -1.65 -1.57 -1.45 -1.02 -1.00 -0.84 -0.01 1.74 1.76 1.93 2.23 2.36 2.68 3.04 3.47
0.5 of the way from Γ to A: -2.29 -2.09 -1.69 -1.59 -1.32 -1.23 -1.08 -1.01 0.82 1.53 1.61 1.75 1.96 2.35 3.22 3.27
0.5 of the way from A to E: -2.34 -2.33 -2.31 -2.18 -1.52 -1.49 -1.32 -1.32 0.91 0.99 1.13 1.38 1.64 1.92 2.69 2.80
0.5 of the way from E to Z: -2.30 -2.30 -1.58 -1.58 -1.40 -1.40 -0.97 -0.97 1.16 1.16 1.71 1.71 2.15 2.15 3.21 3.22
0.5 of the way from Z to C_2: -2.30 -2.30 -1.50 -1.50 -1.22 -1.22 -0.99 -0.99 1.10 1.10 1.68 1.68 2.19 2.19 3.11 3.11
0.5 of the way from C_2 to Y_2: -2.36 -2.27 -2.23 -2.06 -1.95 -1.91 -1.34 -1.32 0.82 0.91 1.16 1.31 1.97 2.17 2.71 2.79
0.5 of the way from Y_2 to Γ: -2.29 -2.16 -1.46 -1.33 -1.27 -1.21 -1.09 -0.95 0.73 1.50 1.65 1.69 1.97 2.39 3.08 3.23
The density of states per eV and atom, smeared by 0.1 eV, against the energy in eV from the valence top. An orbital's share counts only what lies in the atoms' spheres. Energies with no states are left out. Columns: total, O p, Ca d, Sn s, Sn p, I p.
-8.0: 0.19 0.05 0.00 0.05 0.01 0.00
-7.8: 0.20 0.05 0.00 0.05 0.01 0.00
-7.6: 0.13 0.04 0.00 0.03 0.00 0.00
-7.4: 0.13 0.04 0.00 0.03 0.00 0.00
-7.2: 0.16 0.05 0.00 0.04 0.01 0.00
-7.0: 0.21 0.06 0.00 0.04 0.02 0.00
-6.8: 0.31 0.12 0.00 0.04 0.03 0.00
-6.6: 0.26 0.10 0.00 0.03 0.03 0.00
-6.4: 0.18 0.07 0.00 0.01 0.02 0.00
-6.2: 0.30 0.13 0.00 0.01 0.04 0.01
-6.0: 0.39 0.18 0.00 0.01 0.05 0.00
-5.8: 0.42 0.19 0.00 0.03 0.05 0.01
-5.6: 0.40 0.17 0.00 0.03 0.04 0.01
-5.4: 0.37 0.17 0.00 0.01 0.04 0.01
-5.2: 0.48 0.24 0.00 0.01 0.05 0.01
-5.0: 0.48 0.24 0.00 0.01 0.05 0.01
-4.8: 0.43 0.19 0.00 0.01 0.04 0.03
-4.6: 0.57 0.26 0.00 0.01 0.04 0.04
-4.4: 0.63 0.30 0.01 0.01 0.04 0.04
-4.2: 0.86 0.37 0.01 0.01 0.05 0.09
-4.0: 0.72 0.34 0.01 0.01 0.04 0.06
-3.8: 0.75 0.32 0.01 0.01 0.04 0.09
-3.6: 0.95 0.41 0.01 0.01 0.04 0.12
-3.4: 0.82 0.41 0.02 0.01 0.03 0.08
-3.2: 0.79 0.42 0.02 0.01 0.03 0.07
-3.0: 1.10 0.60 0.02 0.01 0.04 0.10
-2.8: 0.95 0.47 0.02 0.01 0.03 0.12
-2.6: 0.78 0.26 0.01 0.01 0.03 0.18
-2.4: 0.89 0.22 0.01 0.02 0.05 0.24
-2.2: 0.63 0.13 0.00 0.02 0.06 0.16
-2.0: 0.37 0.06 0.00 0.01 0.04 0.09
-1.8: 0.21 0.03 0.00 0.01 0.03 0.05
-1.6: 0.24 0.02 0.00 0.01 0.02 0.08
-1.4: 0.39 0.06 0.00 0.04 0.05 0.07
-1.2: 0.40 0.08 0.00 0.06 0.06 0.05
-1.0: 0.23 0.04 0.00 0.03 0.03 0.04
-0.8: 0.07 0.02 0.00 0.01 0.01 0.01
-0.6: 0.10 0.02 0.00 0.01 0.02 0.01
-0.4: 0.09 0.02 0.00 0.01 0.02 0.00
-0.2: 0.03 0.01 0.00 0.01 0.00 0.00
0.0: 0.02 0.01 0.00 0.00 0.00 0.00
0.6: 0.01 0.00 0.00 0.00 0.00 0.00
0.8: 0.09 0.01 0.00 0.02 0.02 0.00
1.0: 0.19 0.02 0.00 0.03 0.04 0.01
1.2: 0.17 0.02 0.00 0.02 0.04 0.00
1.4: 0.26 0.03 0.00 0.02 0.07 0.00
1.6: 0.21 0.02 0.00 0.02 0.05 0.00
1.8: 0.32 0.04 0.00 0.04 0.08 0.01
2.0: 0.30 0.03 0.00 0.03 0.08 0.01
2.2: 0.24 0.03 0.00 0.03 0.07 0.01
2.4: 0.14 0.01 0.00 0.01 0.04 0.00
2.6: 0.09 0.01 0.00 0.00 0.03 0.00
2.8: 0.14 0.01 0.00 0.00 0.03 0.00
3.0: 0.17 0.01 0.01 0.00 0.04 0.00
3.2: 0.25 0.02 0.01 0.01 0.06 0.00
3.4: 0.32 0.02 0.02 0.01 0.07 0.01
3.6: 0.30 0.02 0.03 0.01 0.06 0.01
3.8: 0.34 0.02 0.04 0.01 0.06 0.01
4.0: 0.49 0.03 0.07 0.01 0.08 0.01
4.2: 0.50 0.04 0.06 0.01 0.09 0.01
4.4: 0.57 0.05 0.09 0.01 0.09 0.01
4.6: 0.62 0.05 0.11 0.02 0.08 0.01
4.8: 0.74 0.05 0.14 0.02 0.10 0.01
5.0: 0.63 0.05 0.14 0.02 0.09 0.01
5.2: 0.59 0.04 0.16 0.01 0.08 0.01
5.4: 0.91 0.06 0.26 0.02 0.12 0.02
5.6: 0.85 0.05 0.27 0.01 0.11 0.02
5.8: 0.90 0.05 0.32 0.01 0.11 0.02

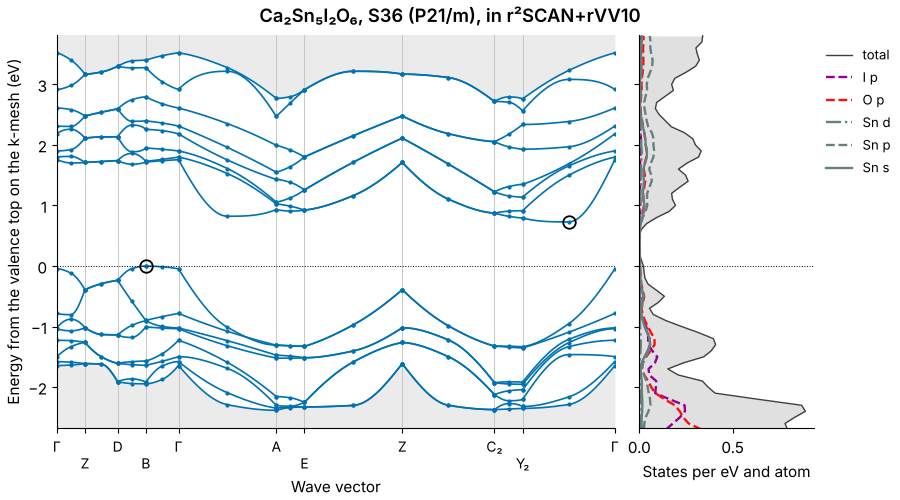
Bands and density of states of S36, in its cell of 30 atoms. The gap is 0.73 eV and indirect. The valence top lies at B with most weight on O p, and the conduction bottom between Y₂ and Γ with most on Sn p. Dots are calculated levels and lines join them in order of energy; only 16 bands round the valence top were kept, and any others lie in the grey areas. Rings mark the band edges.

S5, an ordered state, has 15 atoms in the cell that was calculated.
Its relaxation, from the learned potential's structure, with the volume in Å³/atom, the pressure in GPa, the largest force in eV/Å and the energy in meV/atom above the last step's:
21.200 +0.79 0.250 +1.14
21.626 +0.18 0.255 +1.11
21.486 -0.11 0.068 +0.21
21.341 +0.07 0.082 +0.32
21.442 +0.02 0.011 0.00
Relaxed:
P1; a 5.788, b 7.690, c 8.097, α 71.7, β 70.3, γ 86.3
Ca 0.279 0.535 0.355
Ca 0.630 0.544 0.659
Sn 0.793 0.243 0.429
Sn 0.216 0.861 0.551
Sn 0.979 0.472 0.985
Sn 0.871 0.831 0.232
Sn 0.146 0.166 0.746
I 0.611 0.810 0.913
I 0.405 0.240 0.105
O 0.994 0.731 0.468
O 0.950 0.330 0.586
O 0.932 0.538 0.231
O 0.237 0.642 0.770
O 0.517 0.741 0.408
O 0.457 0.338 0.560
Ca has 7 I/O at 2.32–3.49 Å (uncounted ones from 3.32); Sn has 2 or 3 I/O at 2.01–3.19 Å (uncounted ones from 3.29).
By those neighbours, the Ca polyhedra share edges with one another and form sheets; the Sn polyhedra share corners with one another and form sheets. All the bonds between cations and anions together form sheets.

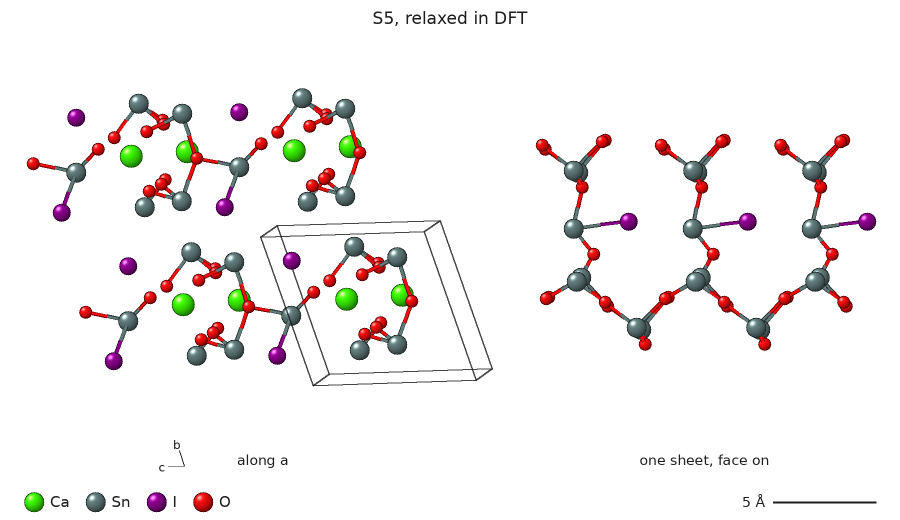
S5, relaxed in DFT, seen along a (left) and as one sheet, face on (right), with its conventional cell outlined. The bonds of Ca are left out.

Volume 21.44 Å³/atom. Energy +5.8 meV/atom above DFT's lowest, where the learned potential had +7.9 above its own lowest of these.
On the final k-mesh, 4×3×3, the largest force is 0.017 eV/Å.
The gap is 1.54 eV, and direct.
The valence top lies at V_2, and is, by the weights at the k-mesh's own edge, 33% O p, 25% Sn s, 22% I p and 16% Sn p. Its inverse masses along x, y and z are 1.49, 1.55 and 0.92 per electron mass.
The conduction bottom lies at V_2, and is, by the weights at the k-mesh's own edge, 57% Sn p, 16% O p, 6% Sn d, 5% Sn s and 4% I p. Its inverse masses along x, y and z are 1.74, 1.00 and 1.88 per electron mass.
The relaxation and the bands in r²SCAN+rVV10 took 1694 s on 16 CPU cores (Intel(R) Xeon(R) Processor @ 2.80GHz).
In our DFT code, on that code's own k-mesh, r²SCAN without rVV10 gives a gap of 1.70 eV and the hybrid with 19.4% exact exchange 2.62 eV. That share is 1/ε∞, with ε∞ = 5.16 from r²SCAN's linear response for S1, since this one's own ε∞ wasn't calculated. Adding the shift gives 2.46 eV.
The bands nearest the valence top, in eV from it:
Γ: -2.30 -2.15 -2.01 -1.78 -1.57 -1.14 -0.78 -0.40 2.17 2.36 2.69 3.00 3.53 3.84 4.33 4.55
X: -2.29 -2.13 -1.87 -1.72 -1.31 -1.00 -0.49 -0.12 1.93 2.40 3.42 3.59 3.81 4.13 4.31 4.70
Y: -2.28 -2.18 -2.04 -1.87 -1.55 -1.33 -0.95 -0.43 2.03 2.34 2.95 3.51 3.65 3.86 4.33 4.50
Z: -2.33 -2.22 -2.03 -1.83 -1.59 -1.09 -0.59 -0.53 1.75 2.73 3.04 3.17 3.42 4.03 4.19 4.32
R_2: -2.26 -2.20 -1.95 -1.64 -1.49 -1.02 -0.78 -0.12 2.11 2.52 3.28 3.54 3.96 4.10 4.23 4.72
T_2: -2.29 -2.17 -2.02 -1.72 -1.70 -1.41 -0.89 -0.55 2.26 2.78 3.05 3.07 3.70 3.97 4.27 4.39
U_2: -2.23 -2.11 -1.86 -1.73 -1.47 -0.93 -0.49 -0.27 2.08 2.69 2.71 3.45 3.74 4.42 4.50 4.64
V_2: -2.23 -2.09 -1.93 -1.61 -1.52 -0.93 -0.74 0.08 1.61 2.50 3.35 3.56 3.73 4.18 4.37 4.70
0.25 of the way from Γ to X: -2.35 -2.11 -1.87 -1.78 -1.63 -1.13 -0.78 -0.36 2.09 2.49 2.76 3.05 3.69 3.89 4.38 4.61
0.5 of the way from Γ to X: -2.32 -2.06 -1.83 -1.75 -1.48 -1.09 -0.76 -0.28 2.01 2.54 3.01 3.23 3.93 4.03 4.33 4.54
0.75 of the way from Γ to X: -2.30 -2.12 -1.84 -1.74 -1.33 -1.01 -0.62 -0.19 1.94 2.51 3.19 3.54 3.90 4.08 4.30 4.62
0.25 of the way from Y to Γ: -2.31 -2.17 -2.04 -1.86 -1.55 -1.29 -0.93 -0.43 2.07 2.30 2.93 3.40 3.65 3.94 4.29 4.54
0.5 of the way from Y to Γ: -2.34 -2.16 -2.01 -1.83 -1.55 -1.21 -0.88 -0.42 2.16 2.22 2.83 3.29 3.59 3.98 4.22 4.63
0.75 of the way from Y to Γ: -2.31 -2.15 -2.00 -1.80 -1.56 -1.15 -0.81 -0.41 2.17 2.29 2.73 3.11 3.56 3.88 4.27 4.62
0.25 of the way from Γ to Z: -2.30 -2.15 -1.99 -1.78 -1.58 -1.13 -0.79 -0.40 2.06 2.40 2.77 3.09 3.55 3.83 4.30 4.44
0.5 of the way from Γ to Z: -2.30 -2.18 -1.96 -1.79 -1.59 -1.11 -0.76 -0.43 1.90 2.51 2.93 3.19 3.54 3.88 4.15 4.41
0.75 of the way from Γ to Z: -2.29 -2.24 -2.00 -1.81 -1.59 -1.10 -0.67 -0.47 1.78 2.65 3.06 3.14 3.46 4.00 4.18 4.35
0.25 of the way from R_2 to Γ: -2.33 -2.15 -1.94 -1.70 -1.37 -1.06 -0.78 -0.18 1.95 2.59 3.26 3.52 3.83 4.01 4.26 4.80
0.5 of the way from R_2 to Γ: -2.43 -2.13 -1.88 -1.75 -1.29 -1.17 -0.84 -0.26 1.81 2.65 3.06 3.31 3.74 4.04 4.40 4.59
0.75 of the way from R_2 to Γ: -2.37 -2.16 -1.86 -1.76 -1.52 -1.14 -0.85 -0.33 1.94 2.58 2.74 3.13 3.73 3.88 4.32 4.43
0.25 of the way from Γ to T_2: -2.31 -2.17 -2.00 -1.77 -1.58 -1.17 -0.81 -0.36 2.08 2.38 2.70 3.21 3.59 3.85 4.17 4.49
0.5 of the way from Γ to T_2: -2.33 -2.19 -2.04 -1.77 -1.59 -1.22 -0.86 -0.41 2.06 2.49 2.81 3.35 3.73 3.89 4.00 4.50
0.75 of the way from Γ to T_2: -2.31 -2.16 -2.06 -1.79 -1.63 -1.31 -0.89 -0.52 2.19 2.68 2.99 3.13 3.73 3.95 4.23 4.43
0.25 of the way from U_2 to Γ: -2.23 -2.15 -1.90 -1.70 -1.41 -0.94 -0.59 -0.33 2.10 2.56 2.90 3.38 3.71 4.14 4.52 4.64
0.5 of the way from U_2 to Γ: -2.27 -2.18 -1.90 -1.68 -1.42 -1.02 -0.79 -0.33 2.03 2.50 3.00 3.23 3.70 3.83 4.50 4.61
0.75 of the way from U_2 to Γ: -2.34 -2.17 -1.88 -1.76 -1.54 -1.11 -0.79 -0.37 2.01 2.53 2.75 3.08 3.71 3.78 4.35 4.51
0.25 of the way from Γ to V_2: -2.31 -2.15 -1.94 -1.79 -1.61 -1.16 -0.77 -0.38 2.13 2.34 2.83 3.15 3.74 3.85 4.30 4.60
0.5 of the way from Γ to V_2: -2.28 -2.10 -1.86 -1.66 -1.53 -1.19 -0.74 -0.33 1.95 2.37 3.15 3.46 3.77 4.10 4.21 4.50
0.75 of the way from Γ to V_2: -2.24 -2.10 -1.88 -1.63 -1.46 -1.03 -0.77 -0.10 1.78 2.37 3.31 3.59 3.87 4.04 4.33 4.57
The density of states per eV and atom, smeared by 0.1 eV, against the energy in eV from the valence top. An orbital's share counts only what lies in the atoms' spheres. Energies with no states are left out. Columns: total, O p, Ca d, Sn s, Sn p, I p.
-8.0: 0.33 0.10 0.00 0.09 0.01 0.00
-7.8: 0.28 0.08 0.00 0.07 0.01 0.00
-7.6: 0.17 0.05 0.00 0.04 0.01 0.00
-7.4: 0.30 0.08 0.00 0.08 0.01 0.00
-7.2: 0.20 0.05 0.00 0.05 0.01 0.00
-7.0: 0.22 0.05 0.00 0.06 0.01 0.00
-6.8: 0.29 0.08 0.00 0.07 0.01 0.00
-6.6: 0.33 0.07 0.00 0.08 0.01 0.00
-6.4: 0.21 0.05 0.00 0.05 0.01 0.00
-6.2: 0.11 0.03 0.00 0.03 0.00 0.00
-6.0: 0.10 0.03 0.00 0.02 0.00 0.00
-5.8: 0.21 0.07 0.00 0.04 0.01 0.00
-5.6: 0.11 0.04 0.00 0.02 0.00 0.00
-5.4: 0.04 0.01 0.00 0.01 0.00 0.00
-5.2: 0.02 0.01 0.00 0.00 0.00 0.00
-5.0: 0.32 0.14 0.00 0.00 0.04 0.01
-4.8: 0.69 0.30 0.01 0.01 0.09 0.02
-4.6: 0.77 0.34 0.01 0.01 0.09 0.03
-4.4: 0.83 0.38 0.01 0.01 0.08 0.03
-4.2: 0.83 0.40 0.01 0.01 0.08 0.03
-4.0: 0.77 0.37 0.01 0.01 0.06 0.03
-3.8: 0.73 0.34 0.01 0.01 0.05 0.04
-3.6: 0.73 0.35 0.01 0.01 0.05 0.04
-3.4: 0.67 0.33 0.01 0.01 0.04 0.04
-3.2: 0.87 0.45 0.01 0.01 0.04 0.06
-3.0: 1.12 0.58 0.02 0.01 0.04 0.09
-2.8: 1.00 0.50 0.01 0.01 0.03 0.11
-2.6: 0.86 0.38 0.01 0.01 0.02 0.14
-2.4: 0.84 0.32 0.01 0.01 0.02 0.18
-2.2: 0.74 0.26 0.01 0.01 0.02 0.17
-2.0: 0.58 0.16 0.00 0.01 0.02 0.16
-1.8: 0.66 0.15 0.00 0.02 0.04 0.18
-1.6: 0.50 0.11 0.00 0.03 0.03 0.12
-1.4: 0.44 0.10 0.00 0.03 0.04 0.09
-1.2: 0.43 0.10 0.00 0.04 0.05 0.08
-1.0: 0.35 0.09 0.00 0.03 0.04 0.06
-0.8: 0.40 0.10 0.00 0.05 0.04 0.06
-0.6: 0.24 0.06 0.00 0.04 0.03 0.03
-0.4: 0.32 0.08 0.00 0.06 0.04 0.02
-0.2: 0.20 0.05 0.00 0.03 0.02 0.02
0.0: 0.07 0.01 0.00 0.01 0.01 0.01
1.6: 0.03 0.00 0.00 0.00 0.01 0.00
1.8: 0.14 0.01 0.00 0.01 0.04 0.00
2.0: 0.30 0.03 0.00 0.01 0.09 0.01
2.2: 0.24 0.02 0.00 0.01 0.07 0.01
2.4: 0.27 0.02 0.01 0.01 0.07 0.01
2.6: 0.32 0.03 0.01 0.01 0.09 0.01
2.8: 0.14 0.01 0.00 0.00 0.04 0.00
3.0: 0.33 0.03 0.01 0.01 0.08 0.01
3.2: 0.39 0.03 0.01 0.01 0.10 0.01
3.4: 0.33 0.03 0.01 0.01 0.08 0.01
3.6: 0.46 0.04 0.02 0.02 0.12 0.02
3.8: 0.45 0.04 0.02 0.01 0.11 0.02
4.0: 0.42 0.03 0.02 0.01 0.10 0.01
4.2: 0.47 0.04 0.03 0.01 0.11 0.01
4.4: 0.55 0.05 0.04 0.01 0.12 0.02
4.6: 0.55 0.05 0.05 0.01 0.12 0.01
4.8: 0.50 0.04 0.06 0.01 0.10 0.01
5.0: 0.55 0.04 0.08 0.02 0.10 0.01
5.2: 0.65 0.05 0.14 0.01 0.11 0.01
5.4: 0.73 0.05 0.21 0.01 0.09 0.01
5.6: 0.79 0.05 0.28 0.01 0.09 0.01
5.8: 0.66 0.04 0.23 0.01 0.07 0.01
6.0: 0.72 0.04 0.27 0.01 0.07 0.01
6.2: 0.71 0.04 0.28 0.01 0.07 0.02
6.4: 0.67 0.03 0.27 0.01 0.06 0.02
6.6: 0.59 0.03 0.23 0.01 0.06 0.01

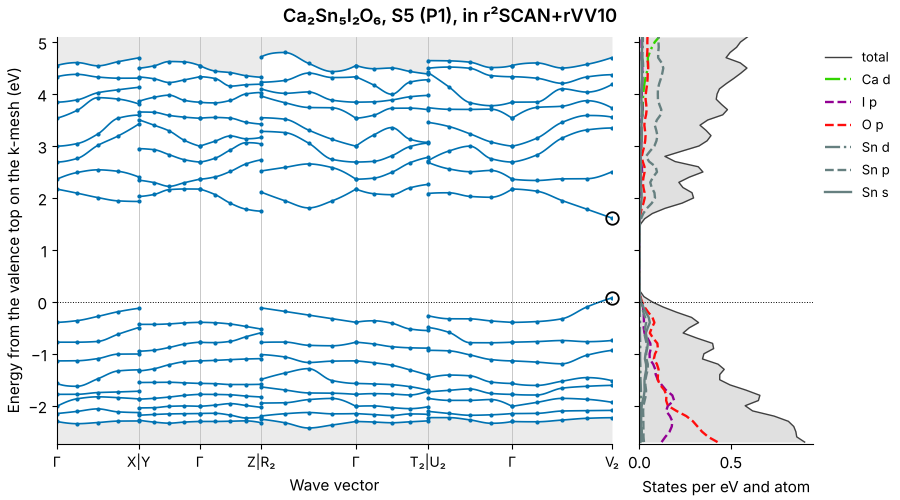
Bands and density of states of S5, in its cell of 15 atoms. The gap is 1.54 eV and direct. The valence top lies at V₂ with most weight on O p, and the conduction bottom at V₂ with most on Sn p. Dots are calculated levels and lines join them in order of energy; only 16 bands round the valence top were kept, and any others lie in the grey areas. Rings mark the band edges.

S6, an ordered state of polymorph F2, has 60 atoms in the cell that was calculated.
Its relaxation, from the learned potential's structure, with the volume in Å³/atom, the pressure in GPa, the largest force in eV/Å and the energy in meV/atom above the last step's:
22.503 +0.69 0.331 +1.16
22.921 +0.28 0.322 +1.41
22.678 -0.25 0.052 +0.07
22.534 +0.04 0.046 +0.09
22.596 +0.05 0.044 +0.04
22.736 -0.02 0.052 +0.04
22.723 -0.07 0.010 0.00
Relaxed:
P-1; a 9.947, b 10.935, c 13.394, α 74.5, β 85.6, γ 76.2
Ca 2i 0.970 0.978 0.135
Ca 2i 0.228 0.744 0.291
Ca 2i 0.754 0.249 0.231
Ca 2i 0.423 0.495 0.625
Sn 2i 0.098 0.673 0.549
Sn 2i 0.270 0.420 0.414
Sn 2i 0.928 0.290 0.968
Sn 2i 0.663 0.620 0.080
Sn 2i 0.912 0.960 0.645
Sn 2i 0.604 0.195 0.501
Sn 2i 0.842 0.884 0.408
Sn 2i 0.328 0.847 0.016
Sn 2i 0.251 0.104 0.097
Sn 2i 0.406 0.479 0.148
I 2i 0.075 0.327 0.715
I 2i 0.482 0.145 0.318
I 2i 0.053 0.331 0.185
I 2i 0.541 0.803 0.232
O 2i 0.804 0.182 0.084
O 2i 0.918 0.890 0.994
O 2i 0.170 0.982 0.225
O 2i 0.253 0.589 0.462
O 2i 0.363 0.535 0.285
O 2i 0.171 0.797 0.121
O 2i 0.066 0.839 0.417
O 2i 0.617 0.459 0.184
O 2i 0.729 0.292 0.390
O 2i 0.892 0.041 0.298
O 2i 0.463 0.368 0.492
O 2i 0.550 0.341 0.950
Ca has 6 or 7 I/O at 2.26–3.51 Å (uncounted ones from 3.34); Sn has 3 or 4 I/O at 2.05–3.42 Å (uncounted ones from 3.20).
By those neighbours, the Ca polyhedra share corners, edges and faces with one another and form sheets; the Sn polyhedra share corners and edges with one another and form chains. All the bonds between cations and anions together form sheets.

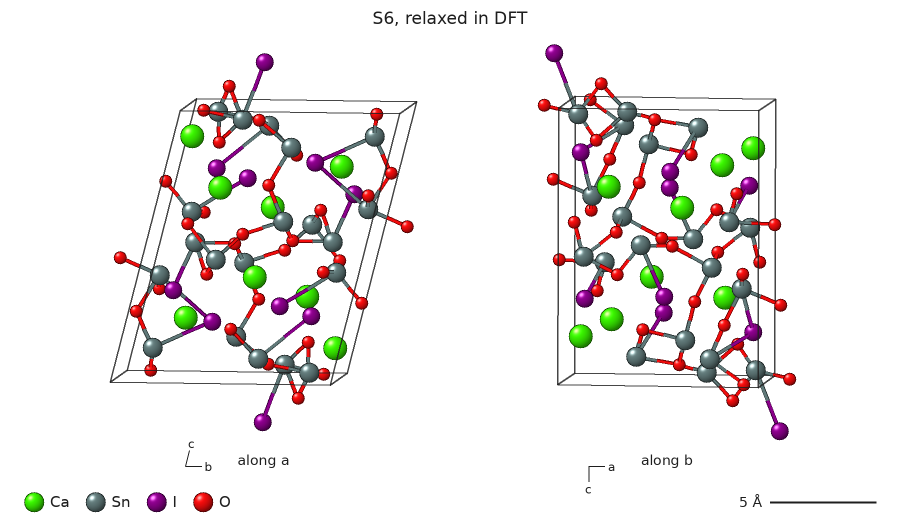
S6, relaxed in DFT, seen along a (left) and along b (right), with its conventional cell outlined. The bonds of Ca are left out.

Volume 22.72 Å³/atom. Energy +10.0 meV/atom above DFT's lowest, where the learned potential had +8.4 above its own lowest of these.
On the final k-mesh, 3×3×2, the largest force is 0.059 eV/Å.
The gap is 1.85 eV, and the smallest direct one 2.01 eV.
The valence top lies at k = (0.000, 0.000, 0.500) in the calculated cell's axes, and is, by the weights at the k-mesh's own edge, 34% O p, 23% Sn s, 20% I p and 19% Sn p. Its inverse masses along x, y and z are 0.39, 1.38 and 0.63 per electron mass.
The conduction bottom lies at k = (0.000, 0.333, 0.000) in the calculated cell's axes, and is, by the weights at the k-mesh's own edge, 57% Sn p, 16% O p, 6% Sn s, 5% O s and 5% Sn d. Its inverse masses along x, y and z are 1.25, 0.92 and 0.84 per electron mass.
The relaxation and the bands in r²SCAN+rVV10 took 38657 s on 16 CPU cores (Intel(R) Xeon(R) Processor).
In our DFT code, on that code's own k-mesh, r²SCAN without rVV10 gives a gap of 1.81 eV and the hybrid with 19.4% exact exchange 2.77 eV. That share is 1/ε∞, with ε∞ = 5.16 from r²SCAN's linear response for S1, since this one's own ε∞ wasn't calculated. Adding the shift gives 2.80 eV.
The density of states per eV and atom, smeared by 0.1 eV, against the energy in eV from the valence top. An orbital's share counts only what lies in the atoms' spheres. Energies with no states are left out. Columns: total, O p, Ca d, Sn s, Sn p, I p.
-8.0: 0.22 0.06 0.00 0.06 0.01 0.00
-7.8: 0.27 0.08 0.00 0.07 0.01 0.00
-7.6: 0.22 0.06 0.00 0.06 0.00 0.00
-7.4: 0.30 0.09 0.00 0.08 0.01 0.00
-7.2: 0.41 0.11 0.00 0.11 0.01 0.00
-7.0: 0.34 0.09 0.00 0.09 0.01 0.00
-6.8: 0.24 0.07 0.00 0.06 0.01 0.00
-6.6: 0.25 0.06 0.00 0.06 0.01 0.00
-6.4: 0.29 0.08 0.00 0.07 0.01 0.00
-6.2: 0.18 0.05 0.00 0.04 0.00 0.00
-6.0: 0.22 0.06 0.00 0.05 0.00 0.00
-5.8: 0.22 0.06 0.00 0.05 0.01 0.00
-5.6: 0.06 0.02 0.00 0.01 0.00 0.00
-5.2: 0.04 0.02 0.00 0.00 0.01 0.00
-5.0: 0.36 0.16 0.00 0.00 0.05 0.01
-4.8: 0.57 0.26 0.00 0.01 0.07 0.02
-4.6: 0.64 0.29 0.00 0.01 0.07 0.02
-4.4: 0.67 0.30 0.01 0.01 0.07 0.03
-4.2: 0.65 0.30 0.01 0.01 0.06 0.02
-4.0: 0.61 0.29 0.01 0.01 0.05 0.03
-3.8: 0.72 0.35 0.01 0.01 0.06 0.04
-3.6: 0.80 0.39 0.01 0.01 0.06 0.04
-3.4: 0.73 0.36 0.01 0.01 0.04 0.04
-3.2: 0.77 0.37 0.01 0.01 0.04 0.07
-3.0: 0.95 0.45 0.01 0.01 0.05 0.10
-2.8: 1.08 0.50 0.01 0.01 0.05 0.12
-2.6: 1.09 0.49 0.01 0.01 0.04 0.16
-2.4: 1.11 0.49 0.01 0.01 0.03 0.18
-2.2: 0.96 0.39 0.01 0.01 0.03 0.19
-2.0: 0.62 0.21 0.01 0.01 0.02 0.15
-1.8: 0.55 0.14 0.00 0.02 0.03 0.14
-1.6: 0.52 0.11 0.00 0.02 0.04 0.13
-1.4: 0.46 0.10 0.00 0.03 0.04 0.10
-1.2: 0.44 0.09 0.00 0.04 0.04 0.08
-1.0: 0.41 0.10 0.00 0.05 0.04 0.06
-0.8: 0.31 0.07 0.00 0.04 0.04 0.04
-0.6: 0.28 0.07 0.00 0.04 0.04 0.03
-0.4: 0.34 0.09 0.00 0.05 0.04 0.03
-0.2: 0.26 0.06 0.00 0.04 0.03 0.03
0.0: 0.05 0.01 0.00 0.01 0.01 0.01
1.8: 0.03 0.00 0.00 0.00 0.01 0.00
2.0: 0.16 0.01 0.00 0.00 0.05 0.00
2.2: 0.38 0.03 0.01 0.01 0.10 0.01
2.4: 0.39 0.03 0.00 0.01 0.11 0.02
2.6: 0.38 0.03 0.01 0.01 0.11 0.02
2.8: 0.34 0.03 0.01 0.01 0.09 0.01
3.0: 0.32 0.03 0.01 0.01 0.08 0.01
3.2: 0.35 0.03 0.01 0.01 0.09 0.01
3.4: 0.32 0.03 0.01 0.01 0.07 0.01
3.6: 0.39 0.03 0.01 0.01 0.09 0.01
3.8: 0.40 0.03 0.02 0.01 0.09 0.01
4.0: 0.44 0.03 0.02 0.01 0.10 0.01
4.2: 0.42 0.03 0.03 0.01 0.10 0.01
4.4: 0.42 0.03 0.03 0.01 0.09 0.01
4.6: 0.45 0.04 0.05 0.01 0.09 0.01
4.8: 0.56 0.04 0.09 0.01 0.10 0.01
5.0: 0.58 0.04 0.11 0.01 0.09 0.01
5.2: 0.64 0.04 0.15 0.01 0.09 0.01
5.4: 0.66 0.04 0.17 0.01 0.09 0.01
5.6: 0.68 0.04 0.18 0.01 0.09 0.01
5.8: 0.69 0.04 0.21 0.01 0.09 0.01
6.0: 0.69 0.04 0.24 0.01 0.08 0.01
6.2: 0.66 0.04 0.25 0.01 0.07 0.01

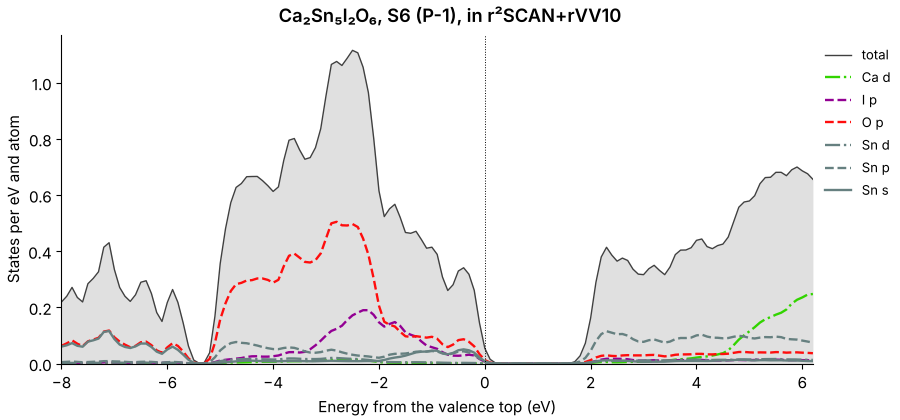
Density of states of S6, smeared by 0.1 eV. The gap on the k-mesh is 1.85 eV. The valence top has most weight on O p, and the conduction bottom on Sn p. No bands along a path were calculated for this cell of 60 atoms.

S7, an ordered state, has 30 atoms in the cell that was calculated.
Its relaxation, from the learned potential's structure, with the volume in Å³/atom, the pressure in GPa, the largest force in eV/Å and the energy in meV/atom above the last step's:
21.265 +0.79 0.273 +1.21
21.693 +0.13 0.318 +1.45
21.527 -0.13 0.090 +0.23
21.438 -0.02 0.125 +0.31
21.489 -0.02 0.016 0.00
Relaxed:
P1; a 7.769, b 8.180, c 11.422, α 70.1, β 74.5, γ 74.3
Ca 0.545 0.039 0.322
Ca 0.545 0.011 0.654
Ca 0.528 0.536 0.827
Ca 0.531 0.514 0.150
Sn 0.245 0.821 0.615
Sn 0.863 0.167 0.395
Sn 0.486 0.030 0.004
Sn 0.828 0.676 0.556
Sn 0.169 0.298 0.454
Sn 0.183 0.349 0.131
Sn 0.841 0.674 0.894
Sn 0.473 0.498 0.488
Sn 0.861 0.186 0.062
Sn 0.160 0.808 0.950
I 0.817 0.151 0.770
I 0.242 0.858 0.265
I 0.833 0.638 0.254
I 0.242 0.349 0.755
O 0.729 0.731 0.736
O 0.328 0.817 0.774
O 0.536 0.650 0.584
O 0.647 0.264 0.518
O 0.745 0.943 0.470
O 0.343 0.053 0.516
O 0.734 0.244 0.243
O 0.326 0.314 0.270
O 0.627 0.082 0.109
O 0.601 0.778 0.997
O 0.728 0.446 0.973
O 0.318 0.550 0.017
Ca has 6 or 7 I/O at 2.27–3.49 Å (uncounted ones from 3.33); Sn has 2 to 4 I/O at 2.00–3.27 Å.
By those neighbours, the Ca polyhedra share corners and edges with one another and form sheets; the Sn polyhedra share corners with one another and form sheets. All the bonds between cations and anions together form sheets.

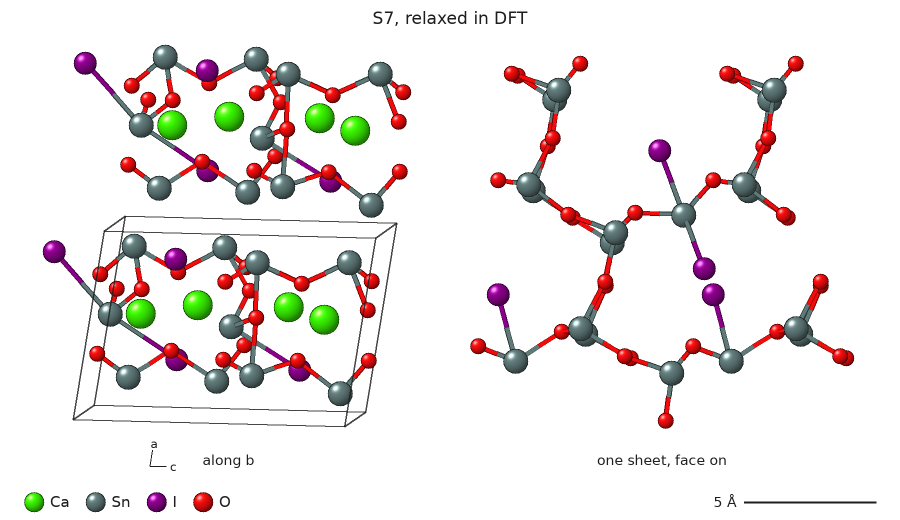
S7, relaxed in DFT, seen along b (left) and as one sheet, face on (right), with its conventional cell outlined. The bonds of Ca are left out.

Volume 21.49 Å³/atom. Energy +6.8 meV/atom above DFT's lowest, where the learned potential had +8.8 above its own lowest of these.
On the final k-mesh, 3×3×2, the largest force is 0.026 eV/Å.
The gap is 1.61 eV, and direct.
The valence top lies at R, and is, by the weights at the k-mesh's own edge, 34% O p, 25% Sn s, 18% I p and 18% Sn p. Its inverse masses along x, y and z are 0.92, 0.78 and 1.46 per electron mass.
The conduction bottom lies at R, and is, by the weights at the k-mesh's own edge, 58% Sn p, 18% O p, 6% Sn d, 4% I p and 4% Sn s. Its inverse masses along x, y and z are -0.54, 0.81 and 1.90 per electron mass.
The relaxation and the bands in r²SCAN+rVV10 took 5371 s on 16 CPU cores (AMD EPYC).
In our DFT code, on that code's own k-mesh, r²SCAN without rVV10 gives a gap of 1.67 eV and the hybrid with 19.4% exact exchange 2.59 eV. That share is 1/ε∞, with ε∞ = 5.16 from r²SCAN's linear response for S1, since this one's own ε∞ wasn't calculated. Adding the shift gives 2.54 eV.
The bands nearest the valence top, in eV from it:
Γ: -1.58 -1.38 -1.17 -1.02 -0.76 -0.43 -0.33 -0.29 1.84 2.16 2.27 2.47 2.72 2.83 3.11 3.47
X: -1.56 -1.38 -1.16 -1.12 -0.95 -0.74 -0.42 -0.05 2.01 2.14 2.23 2.49 2.78 3.16 3.38 3.57
Y: -1.49 -1.38 -1.13 -1.01 -0.86 -0.63 -0.40 -0.23 1.92 1.97 2.24 2.52 2.89 3.10 3.25 3.37
Z: -1.46 -1.39 -1.17 -1.05 -0.87 -0.72 -0.40 -0.31 1.81 1.87 2.52 2.60 2.94 3.16 3.20 3.32
R: -1.51 -1.40 -1.36 -1.10 -0.92 -0.60 -0.48 0.07 1.69 2.23 2.26 2.60 2.88 2.98 3.32 3.54
T: -1.55 -1.32 -1.20 -1.06 -0.75 -0.54 -0.37 -0.10 1.72 1.82 2.37 2.59 2.96 3.16 3.38 3.44
U: -1.49 -1.45 -1.29 -1.10 -0.96 -0.76 -0.38 -0.23 1.91 2.13 2.33 2.45 3.04 3.12 3.21 3.46
V: -1.42 -1.28 -1.22 -1.15 -0.98 -0.84 -0.42 -0.28 1.91 2.08 2.25 2.52 2.94 3.15 3.26 3.48
0.5 of the way from Γ to X: -1.55 -1.36 -1.19 -1.07 -0.86 -0.60 -0.42 -0.13 1.92 2.16 2.29 2.44 2.67 3.03 3.29 3.54
0.5 of the way from Y to Γ: -1.52 -1.36 -1.15 -1.02 -0.78 -0.50 -0.41 -0.27 1.88 2.00 2.31 2.56 2.71 3.01 3.13 3.44
0.5 of the way from Γ to Z: -1.54 -1.37 -1.12 -1.03 -0.84 -0.52 -0.38 -0.30 1.78 2.02 2.40 2.58 2.75 2.91 3.19 3.50
0.5 of the way from R to Γ: -1.48 -1.39 -1.19 -1.06 -0.85 -0.54 -0.42 -0.12 1.77 2.10 2.25 2.55 2.69 3.21 3.41 3.48
0.5 of the way from Γ to T: -1.50 -1.38 -1.15 -1.05 -0.80 -0.49 -0.36 -0.16 1.77 1.90 2.42 2.51 2.75 3.06 3.25 3.42
0.5 of the way from U to Γ: -1.56 -1.35 -1.17 -1.05 -0.83 -0.63 -0.41 -0.20 1.91 2.02 2.27 2.53 2.81 3.11 3.30 3.36
0.5 of the way from Γ to V: -1.45 -1.38 -1.22 -1.08 -0.89 -0.62 -0.42 -0.23 1.86 2.02 2.38 2.47 2.68 3.12 3.34 3.50
The density of states per eV and atom, smeared by 0.1 eV, against the energy in eV from the valence top. An orbital's share counts only what lies in the atoms' spheres. Energies with no states are left out. Columns: total, O p, Ca d, Sn s, Sn p, I p.
-8.0: 0.33 0.10 0.00 0.09 0.01 0.00
-7.8: 0.32 0.09 0.00 0.09 0.01 0.00
-7.6: 0.18 0.05 0.00 0.05 0.00 0.00
-7.4: 0.27 0.07 0.00 0.07 0.01 0.00
-7.2: 0.29 0.07 0.00 0.08 0.01 0.00
-7.0: 0.27 0.06 0.00 0.07 0.01 0.00
-6.8: 0.24 0.06 0.00 0.06 0.01 0.00
-6.6: 0.29 0.07 0.00 0.07 0.01 0.00
-6.4: 0.18 0.05 0.00 0.04 0.01 0.00
-6.2: 0.16 0.05 0.00 0.04 0.01 0.00
-6.0: 0.11 0.03 0.00 0.02 0.00 0.00
-5.8: 0.18 0.05 0.00 0.04 0.01 0.00
-5.6: 0.15 0.05 0.00 0.03 0.01 0.00
-5.4: 0.05 0.02 0.00 0.01 0.00 0.00
-5.2: 0.02 0.01 0.00 0.00 0.00 0.00
-5.0: 0.25 0.11 0.00 0.00 0.03 0.01
-4.8: 0.63 0.27 0.00 0.01 0.08 0.02
-4.6: 0.74 0.33 0.01 0.01 0.08 0.03
-4.4: 0.89 0.41 0.01 0.01 0.09 0.04
-4.2: 0.85 0.41 0.01 0.01 0.08 0.03
-4.0: 0.67 0.33 0.01 0.01 0.06 0.03
-3.8: 0.74 0.34 0.01 0.01 0.06 0.04
-3.6: 0.74 0.35 0.01 0.01 0.05 0.05
-3.4: 0.64 0.31 0.01 0.01 0.04 0.04
-3.2: 0.93 0.47 0.01 0.01 0.04 0.06
-3.0: 0.95 0.48 0.01 0.01 0.04 0.08
-2.8: 1.01 0.49 0.01 0.01 0.03 0.12
-2.6: 1.02 0.45 0.01 0.01 0.03 0.16
-2.4: 0.92 0.37 0.01 0.01 0.03 0.17
-2.2: 0.78 0.30 0.01 0.01 0.02 0.15
-2.0: 0.53 0.16 0.00 0.01 0.02 0.13
-1.8: 0.62 0.14 0.00 0.02 0.03 0.18
-1.6: 0.58 0.13 0.00 0.03 0.03 0.15
-1.4: 0.47 0.11 0.00 0.03 0.04 0.10
-1.2: 0.47 0.11 0.00 0.04 0.05 0.08
-1.0: 0.37 0.09 0.00 0.04 0.04 0.06
-0.8: 0.29 0.07 0.00 0.03 0.03 0.04
-0.6: 0.27 0.06 0.00 0.04 0.03 0.04
-0.4: 0.32 0.08 0.00 0.05 0.04 0.02
-0.2: 0.21 0.05 0.00 0.04 0.02 0.02
0.0: 0.10 0.02 0.00 0.02 0.01 0.01
0.2: 0.01 0.00 0.00 0.00 0.00 0.00
1.6: 0.05 0.01 0.00 0.00 0.02 0.00
1.8: 0.23 0.02 0.00 0.01 0.07 0.01
2.0: 0.26 0.03 0.00 0.01 0.08 0.01
2.2: 0.22 0.02 0.00 0.01 0.06 0.01
2.4: 0.34 0.03 0.00 0.01 0.10 0.01
2.6: 0.25 0.02 0.00 0.01 0.07 0.01
2.8: 0.22 0.02 0.00 0.01 0.06 0.01
3.0: 0.24 0.02 0.00 0.01 0.06 0.01
3.2: 0.37 0.03 0.01 0.01 0.09 0.01
3.4: 0.38 0.03 0.01 0.01 0.10 0.01
3.6: 0.44 0.04 0.01 0.01 0.11 0.01
3.8: 0.35 0.03 0.01 0.01 0.09 0.01
4.0: 0.38 0.03 0.02 0.01 0.09 0.01
4.2: 0.49 0.04 0.03 0.01 0.11 0.02
4.4: 0.50 0.04 0.03 0.01 0.11 0.01
4.6: 0.50 0.04 0.04 0.01 0.11 0.01
4.8: 0.59 0.05 0.07 0.01 0.12 0.01
5.0: 0.53 0.04 0.08 0.01 0.10 0.01
5.2: 0.62 0.04 0.13 0.01 0.10 0.01
5.4: 0.69 0.04 0.19 0.01 0.09 0.01
5.6: 0.68 0.04 0.23 0.01 0.07 0.01
5.8: 0.71 0.04 0.25 0.01 0.08 0.01
6.0: 0.64 0.03 0.24 0.01 0.06 0.01
6.2: 0.75 0.04 0.30 0.01 0.07 0.02

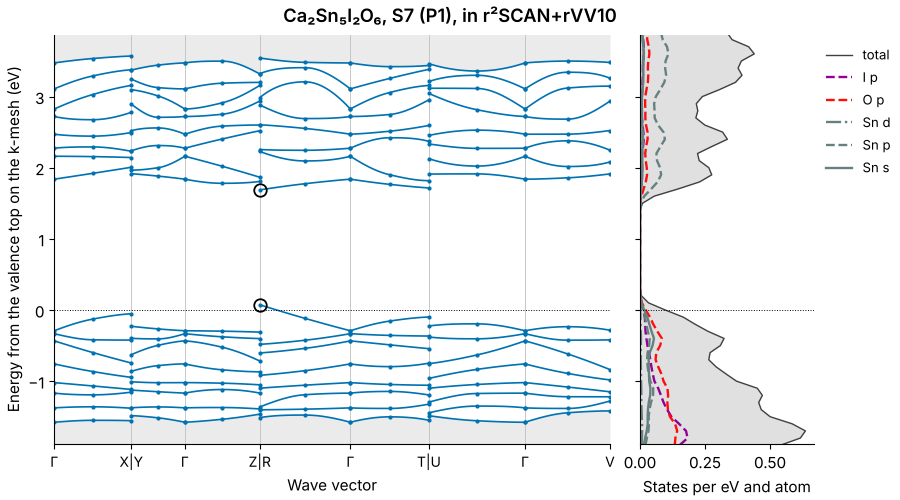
Bands and density of states of S7, in its cell of 30 atoms. The gap is 1.61 eV and direct. The valence top lies at R with most weight on O p, and the conduction bottom at R with most on Sn p. Dots are calculated levels and lines join them in order of energy; only 16 bands round the valence top were kept, and any others lie in the grey areas. Rings mark the band edges.
